# The electronic structure of Ba5MgZnFeAgBr18, state by state (part 2 of 2)

The nominal charges in Ba5MgZnFeAgBr18 are Ba +2, Mg +2, Zn +2, Fe +2, Ag +2 and Br -1. A search with a learned interatomic potential found its low states, of which a few were chosen to stand for the rest. The states were relaxed in DFT (VASP 6.6.1, r²SCAN+rVV10, PAW, a cutoff of 600 eV, no spin-orbit coupling and no U), keeping their symmetry. They were picked by the potential's energies, as the lowest states of the close polymorphs and of some unlike ones, with samples of the orderings, so some low states are left out. The relaxations used a coarser k-mesh than the final energies and bands. Spins started parallel, so other magnetic orders weren't tried here. A structure is given by its space group, its conventional cell in Å and degrees, and one atom of each site, with its Wyckoff position and fractional coordinates. Wave vectors and meshes refer to the primitive cell that was calculated, which isn't always the one printed. An atom's neighbours are those within 1.2 times the distance of its nearest, with each distance scaled by the two atoms' covalent radii, and any within the sum of those radii.

F2-18, an ordered state, assigned to no polymorph, has 54 atoms in the cell that was calculated.
Relaxed:
P1; a 12.518, b 13.167, c 13.242, α 89.9, β 62.7, γ 63.8
Ba 0.095 0.917 0.050
Ba 0.963 0.918 0.451
Ba 0.242 0.711 0.634
Ba 0.472 0.790 0.183
Ba 0.764 0.658 0.388
Ba 0.620 0.371 0.305
Ba 0.247 0.211 0.129
Ba 0.418 0.277 0.680
Ba 0.759 0.147 0.885
Ba 0.614 0.872 0.779
Mg 0.082 0.197 0.863
Mg 0.659 0.524 0.872
Zn 0.895 0.318 0.507
Zn 0.987 0.577 0.912
Fe 0.355 0.498 0.155
Fe 0.686 0.014 0.314
Ag 0.077 0.473 0.520
Ag 0.341 0.947 0.574
Br 0.886 0.365 0.326
Br 0.086 0.982 0.808
Br 0.786 0.645 0.873
Br 0.818 0.110 0.326
Br 0.902 0.819 0.260
Br 0.236 0.716 0.201
Br 0.210 0.906 0.475
Br 0.547 0.918 0.347
Br 0.293 0.528 0.375
Br 0.523 0.641 0.375
Br 0.136 0.263 0.428
Br 0.451 0.741 0.934
Br 0.533 0.973 0.047
Br 0.770 0.000 0.106
Br 0.589 0.506 0.097
Br 0.811 0.639 0.124
Br 0.479 0.780 0.647
Br 0.892 0.213 0.061
Br 0.892 0.891 0.722
Br 0.146 0.494 0.188
Br 0.476 0.211 0.406
Br 0.148 0.501 0.681
Br 0.884 0.320 0.805
Br 0.245 0.170 0.651
Br 0.117 0.369 0.933
Br 0.471 0.453 0.927
Br 0.269 0.055 0.917
Br 0.509 0.162 0.858
Br 0.111 0.684 0.909
Br 0.167 0.011 0.231
Br 0.509 0.458 0.580
Br 0.746 0.510 0.644
Br 0.634 0.997 0.554
Br 0.809 0.192 0.602
Br 0.479 0.283 0.144
Br 0.906 0.692 0.523
Ba has 7 to 10 Br at 3.11–3.85 Å (uncounted ones from 3.81); Mg has 6 Br at 2.50–2.91 Å; Zn has 4 or 5 Br at 2.41–2.65 Å; Fe has 5 or 6 Br at 2.43–2.72 Å; Ag has 4 or 5 Br at 2.62–3.10 Å.
By those neighbours, the Ba polyhedra share corners, edges and faces with one another and form a three-dimensional network; the Mg polyhedra share corners with one another and form isolated groups; no two Zn share an anion; no two Fe share an anion; no two Ag share an anion. All the bonds between cations and anions together form a three-dimensional network.
Volume 31.16 Å³/atom. Energy +11.2 meV/atom above DFT's lowest, where the learned potential had +8.1 above its own lowest of these.
On the final k-mesh, 3×2×2, the largest force is 0.026 eV/Å.
The gap is 0.83 eV, and the smallest direct one 0.86 eV.
The valence top lies at k = (0.000, 0.500, 0.500) in the calculated cell's axes in the up spin, and is 54% Br p and 42% Ag d. Its inverse masses along x, y and z are 0.16, 0.12 and 0.42 per electron mass.
The conduction bottom lies at k = (0.333, 0.500, 0.500) in the calculated cell's axes in the down spin, and is 89% Fe d and 10% Br p. Its inverse masses along x, y and z are 0.02, 0.01 and 0.02 per electron mass.
The net moment's size is 10.00 μB for the 54 atoms, with Fe 3.86 to 3.89 and Br 0.00 to 0.17 in the atoms' spheres.
The relaxation and the bands in r²SCAN+rVV10 took 7865 s on 60 CPU cores (Intel(R) Xeon(R) Processor).

F2-2, an ordering of polymorph F2, has 54 atoms in the cell that was calculated.
Its relaxation, from the learned potential's structure, with the volume in Å³/atom, the pressure in GPa, the largest force in eV/Å and the energy in meV/atom above the last step's:
31.107 +0.52 0.102 +0.99
31.733 -0.06 0.261 +1.03
31.701 -0.08 0.178 +0.25
31.555 -0.12 0.351 +1.21
31.387 +0.06 0.122 +0.16
31.512 +0.05 0.058 +0.03
31.523 +0.04 0.031 0.00
Relaxed:
P1; a 12.757, b 13.184, c 13.308, α 89.7, β 63.7, γ 61.5
Ba 0.913 0.937 0.077
Ba 0.039 0.544 0.085
Ba 0.748 0.378 0.308
Ba 0.548 0.801 0.204
Ba 0.220 0.635 0.349
Ba 0.377 0.711 0.640
Ba 0.743 0.866 0.787
Ba 0.583 0.318 0.734
Ba 0.233 0.124 0.849
Ba 0.383 0.215 0.130
Mg 0.110 0.499 0.684
Mg 0.637 0.852 0.498
Zn 0.951 0.076 0.431
Zn 0.716 0.268 0.012
Fe 0.319 0.691 0.992
Fe 0.352 0.142 0.466
Ag 0.899 0.556 0.526
Ag 0.977 0.124 0.699
Br 0.107 0.690 0.639
Br 0.905 0.193 0.051
Br 0.231 0.144 0.366
Br 0.190 0.674 0.892
Br 0.099 0.741 0.179
Br 0.773 0.795 0.274
Br 0.792 0.519 0.106
Br 0.452 0.645 0.089
Br 0.706 0.608 0.464
Br 0.456 0.638 0.373
Br 0.868 0.567 0.734
Br 0.559 0.075 0.262
Br 0.470 0.945 0.034
Br 0.226 0.902 0.008
Br 0.406 0.919 0.484
Br 0.177 0.905 0.347
Br 0.524 0.364 0.205
Br 0.106 0.963 0.793
Br 0.109 0.270 0.114
Br 0.860 0.796 0.506
Br 0.526 0.593 0.795
Br 0.869 0.286 0.497
Br 0.132 0.222 0.660
Br 0.758 0.347 0.850
Br 0.855 0.044 0.632
Br 0.504 0.098 0.555
Br 0.723 0.084 0.956
Br 0.484 0.140 0.843
Br 0.828 0.093 0.331
Br 0.844 0.761 0.976
Br 0.489 0.431 0.560
Br 0.285 0.362 0.479
Br 0.368 0.438 0.006
Br 0.196 0.397 0.814
Br 0.511 0.860 0.716
Br 0.106 0.475 0.306
Ba has 7 to 10 Br at 3.12–3.77 Å (uncounted ones from 3.78); Mg has 4 or 6 Br at 2.51–2.88 Å; Zn has 4 Br at 2.34–2.52 Å; Fe has 5 or 6 Br at 2.41–2.72 Å; Ag has 4 Br at 2.61–2.99 Å.
By those neighbours, the Ba polyhedra share corners, edges and faces with one another and form a three-dimensional network; no two Mg share an anion; no two Zn share an anion; no two Fe share an anion; no two Ag share an anion. All the bonds between cations and anions together form a three-dimensional network.

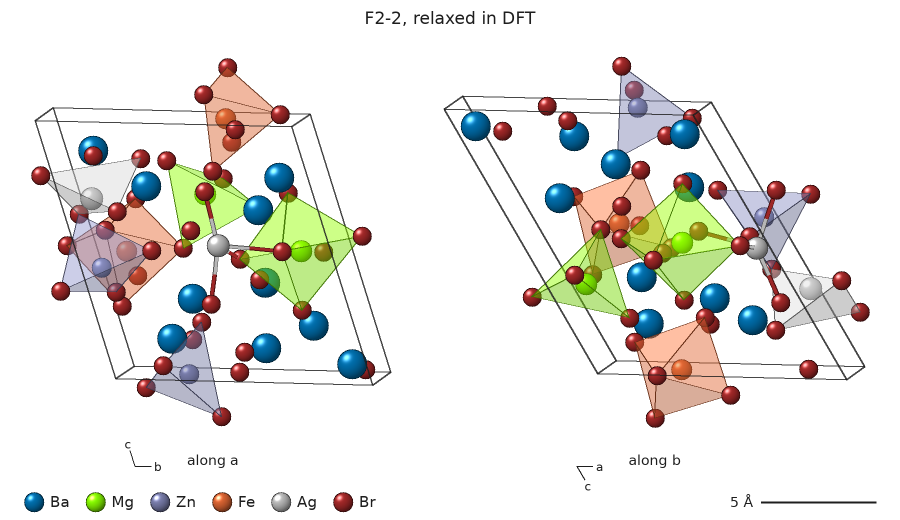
F2-2, relaxed in DFT, seen along a (left) and along b (right), with its conventional cell outlined. Polyhedra are drawn round Mg, Zn, Fe and Ag where four to nine neighbours enclose it, and the bonds of Ba are left out.

Volume 31.52 Å³/atom. Energy +6.5 meV/atom above DFT's lowest, where the learned potential had +2.9 above its own lowest of these.
On the final k-mesh, 3×2×2, the largest force is 0.024 eV/Å.
The gap is 0.94 eV, and the smallest direct one 0.99 eV.
The valence top lies at k = (0.000, 0.000, 0.000) in the calculated cell's axes in the up spin, and is 56% Br p and 40% Ag d. Its inverse masses along x, y and z are 0.18, 0.03 and 0.18 per electron mass.
The conduction bottom lies at k = (0.000, 0.000, 0.000) in the calculated cell's axes in the down spin, and is 90% Fe d and 9% Br p. Its inverse masses along x, y and z are 0.00, 0.02 and 0.06 per electron mass.
The net moment's size is 10.00 μB for the 54 atoms, with Fe 3.86 to 3.88 and Br 0.00 to 0.18 in the atoms' spheres.
The relaxation and the bands in r²SCAN+rVV10 took 135.53 CPU core-hours.
The density of states per eV and atom, smeared by 0.1 eV, against the energy in eV from the valence top. An orbital's share counts only what lies in the atoms' spheres. Energies with no states are left out. Columns: total, Fe d, Zn d, Br p, Ag d, Ba d, up, down.
-6.4: 0.06 0.00 0.06 0.00 0.00 0.00 0.03 0.03
-6.2: 0.63 0.00 0.57 0.02 0.00 0.00 0.32 0.31
-6.0: 0.93 0.00 0.86 0.02 0.00 0.00 0.46 0.46
-5.8: 0.23 0.00 0.22 0.00 0.00 0.00 0.11 0.12
-5.4: 0.04 0.03 0.00 0.00 0.00 0.00 0.04 0.00
-5.2: 0.44 0.33 0.00 0.04 0.00 0.00 0.44 0.00
-5.0: 0.41 0.33 0.00 0.02 0.00 0.00 0.41 0.00
-4.8: 0.10 0.02 0.00 0.03 0.00 0.00 0.07 0.03
-4.6: 0.24 0.00 0.00 0.09 0.00 0.00 0.17 0.07
-4.4: 0.30 0.00 0.00 0.11 0.00 0.00 0.15 0.15
-4.2: 0.13 0.00 0.00 0.05 0.00 0.00 0.02 0.11
-4.0: 0.05 0.00 0.00 0.02 0.00 0.00 0.01 0.04
-3.8: 0.29 0.01 0.00 0.12 0.01 0.00 0.15 0.15
-3.6: 0.30 0.00 0.00 0.12 0.02 0.00 0.17 0.13
-3.4: 0.62 0.01 0.00 0.26 0.05 0.00 0.30 0.32
-3.2: 1.05 0.02 0.00 0.45 0.09 0.00 0.48 0.58
-3.0: 1.16 0.02 0.01 0.49 0.11 0.00 0.52 0.63
-2.8: 1.13 0.03 0.01 0.48 0.09 0.00 0.53 0.60
-2.6: 1.03 0.03 0.01 0.45 0.08 0.00 0.49 0.54
-2.4: 1.18 0.02 0.01 0.52 0.11 0.00 0.60 0.58
-2.2: 1.31 0.02 0.01 0.60 0.11 0.00 0.66 0.65
-2.0: 1.35 0.01 0.01 0.64 0.11 0.01 0.68 0.67
-1.8: 1.40 0.01 0.01 0.68 0.12 0.01 0.71 0.69
-1.6: 1.51 0.01 0.01 0.77 0.11 0.01 0.77 0.75
-1.4: 1.60 0.01 0.01 0.86 0.09 0.01 0.81 0.79
-1.2: 1.71 0.01 0.01 0.95 0.08 0.01 0.87 0.84
-1.0: 1.61 0.02 0.01 0.92 0.07 0.01 0.82 0.80
-0.8: 1.49 0.02 0.01 0.87 0.07 0.01 0.76 0.73
-0.6: 1.20 0.01 0.00 0.70 0.07 0.00 0.61 0.59
-0.4: 0.72 0.02 0.00 0.37 0.11 0.00 0.39 0.33
-0.2: 0.26 0.01 0.00 0.12 0.06 0.00 0.15 0.11
0.0: 0.14 0.00 0.00 0.06 0.04 0.00 0.07 0.06
0.2: 0.01 0.00 0.00 0.00 0.00 0.00 0.01 0.00
0.8: 0.04 0.03 0.00 0.00 0.00 0.00 0.00 0.04
1.0: 0.31 0.24 0.00 0.03 0.00 0.00 0.00 0.31
1.2: 0.20 0.16 0.00 0.02 0.00 0.00 0.00 0.20
1.4: 0.09 0.06 0.00 0.01 0.00 0.00 0.00 0.09
1.6: 0.10 0.07 0.00 0.02 0.00 0.00 0.00 0.10
1.8: 0.10 0.06 0.00 0.02 0.00 0.00 0.00 0.10
2.0: 0.08 0.05 0.00 0.02 0.00 0.00 0.00 0.08
3.8: 0.01 0.00 0.00 0.00 0.00 0.00 0.00 0.00
4.0: 0.02 0.00 0.00 0.00 0.00 0.00 0.01 0.01
4.2: 0.12 0.00 0.00 0.02 0.00 0.00 0.06 0.06
4.4: 0.18 0.00 0.00 0.03 0.00 0.01 0.10 0.09
4.6: 0.28 0.00 0.00 0.04 0.00 0.01 0.14 0.14
4.8: 0.28 0.00 0.00 0.02 0.00 0.03 0.16 0.12
5.0: 0.52 0.00 0.00 0.02 0.00 0.07 0.28 0.23
5.2: 0.72 0.00 0.00 0.03 0.00 0.11 0.36 0.35
5.4: 0.86 0.00 0.00 0.04 0.00 0.15 0.44 0.43
5.6: 0.99 0.00 0.00 0.05 0.00 0.18 0.50 0.49
5.8: 1.09 0.00 0.00 0.05 0.00 0.21 0.54 0.55
6.0: 1.15 0.00 0.00 0.06 0.00 0.22 0.57 0.57

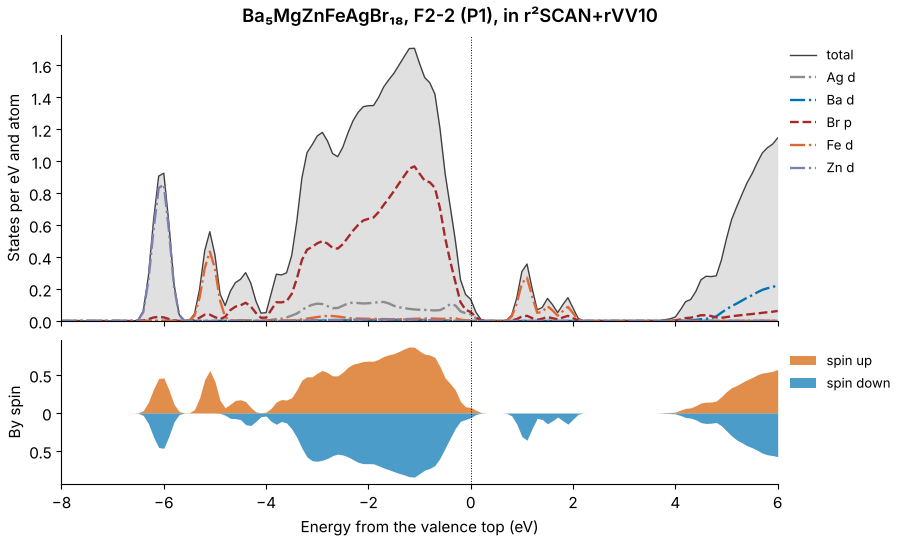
Density of states of F2-2, smeared by 0.1 eV. The gap on the k-mesh is 0.94 eV. The valence top has most weight on Br p, and the conduction bottom on Fe d. No bands along a path were calculated for this cell of 54 atoms.

F2-5, an ordered state, has 54 atoms in the cell that was calculated.
Its relaxation, from the learned potential's structure, with the volume in Å³/atom, the pressure in GPa, the largest force in eV/Å and the energy in meV/atom above the last step's:
30.903 +0.54 0.093 +1.02
31.525 -0.21 0.511 +2.61
31.527 -0.13 0.246 +0.61
31.818 -0.45 0.425 +2.56
31.197 +0.05 0.076 +0.08
31.290 +0.06 0.030 0.00
Relaxed:
P1; a 12.551, b 13.231, c 13.287, α 90.4, β 115.9, γ 118.0
Ba 0.904 0.053 0.906
Ba 0.039 0.450 0.919
Ba 0.753 0.627 0.702
Ba 0.541 0.192 0.795
Ba 0.223 0.373 0.646
Ba 0.380 0.294 0.366
Ba 0.740 0.144 0.209
Ba 0.576 0.685 0.279
Ba 0.223 0.872 0.143
Ba 0.384 0.776 0.872
Mg 0.645 0.156 0.503
Mg 0.009 0.905 0.576
Zn 0.112 0.507 0.320
Zn 0.885 0.889 0.204
Fe 0.322 0.315 0.016
Fe 0.345 0.862 0.522
Ag 0.912 0.500 0.478
Ag 0.676 0.592 0.954
Br 0.109 0.321 0.357
Br 0.905 0.811 0.955
Br 0.217 0.858 0.637
Br 0.182 0.319 0.110
Br 0.108 0.263 0.823
Br 0.774 0.202 0.726
Br 0.793 0.481 0.905
Br 0.465 0.357 0.925
Br 0.707 0.386 0.539
Br 0.468 0.367 0.634
Br 0.875 0.445 0.269
Br 0.546 0.924 0.733
Br 0.461 0.045 0.963
Br 0.230 0.105 0.000
Br 0.408 0.083 0.518
Br 0.201 0.118 0.658
Br 0.510 0.636 0.782
Br 0.103 0.034 0.220
Br 0.107 0.719 0.887
Br 0.863 0.202 0.489
Br 0.532 0.416 0.213
Br 0.847 0.680 0.489
Br 0.132 0.792 0.340
Br 0.776 0.682 0.177
Br 0.876 0.953 0.374
Br 0.511 0.904 0.449
Br 0.730 0.935 0.050
Br 0.488 0.863 0.161
Br 0.868 0.904 0.672
Br 0.838 0.240 0.018
Br 0.486 0.569 0.452
Br 0.273 0.644 0.515
Br 0.370 0.559 0.004
Br 0.196 0.600 0.193
Br 0.503 0.137 0.283
Br 0.100 0.522 0.694
Ba has 7 to 10 Br at 3.10–3.90 Å (uncounted ones from 3.87); Mg has 5 or 6 Br at 2.49–2.84 Å; Zn has 4 Br at 2.36–2.49 Å; Fe has 5 or 6 Br at 2.42–2.65 Å; Ag has 4 or 5 Br at 2.63–2.96 Å.
By those neighbours, the Ba polyhedra share corners, edges and faces with one another and form a three-dimensional network; no two Mg share an anion; no two Zn share an anion; no two Fe share an anion; no two Ag share an anion. All the bonds between cations and anions together form a three-dimensional network.

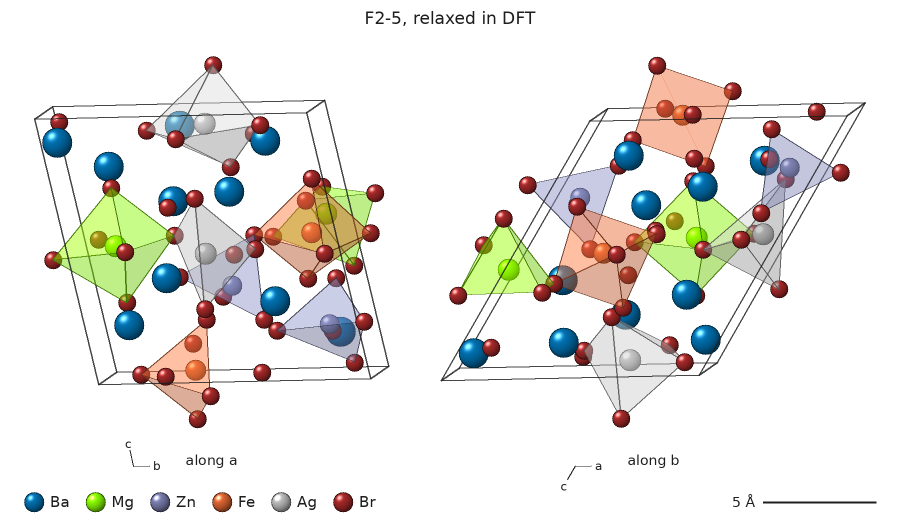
F2-5, relaxed in DFT, seen along a (left) and along b (right), with its conventional cell outlined. Polyhedra are drawn round Mg, Zn, Fe and Ag, and the bonds of Ba are left out.

Volume 31.29 Å³/atom. Energy +7.7 meV/atom above DFT's lowest, where the learned potential had +4.6 above its own lowest of these.
On the final k-mesh, 3×2×2, the largest force is 0.032 eV/Å.
The gap is 0.73 eV, and the smallest direct one 0.78 eV.
The valence top lies at k = (0.000, 0.500, 0.500) in the calculated cell's axes in the up spin, and is 55% Br p and 41% Ag d. Its inverse masses along x, y and z are 0.22, 0.54 and 0.04 per electron mass.
The conduction bottom lies at k = (0.000, 0.500, 0.500) in the calculated cell's axes in the down spin, and is 90% Fe d and 9% Br p. Its inverse masses along x, y and z are 0.00, 0.08 and 0.03 per electron mass.
The net moment's size is 10.00 μB for the 54 atoms, with Fe 3.86 to 3.88 and Br 0.00 to 0.17 in the atoms' spheres.
The relaxation and the bands in r²SCAN+rVV10 took 8693 s on 60 CPU cores (Intel(R) Xeon(R) Processor).
The density of states per eV and atom, smeared by 0.1 eV, against the energy in eV from the valence top. An orbital's share counts only what lies in the atoms' spheres. Energies with no states are left out. Columns: total, Fe d, Zn d, Br p, Ag d, Ba d, up, down.
-6.6: 0.21 0.00 0.19 0.01 0.00 0.00 0.11 0.10
-6.4: 1.01 0.00 0.92 0.03 0.00 0.00 0.51 0.50
-6.2: 0.60 0.00 0.56 0.01 0.00 0.00 0.29 0.30
-6.0: 0.03 0.00 0.03 0.00 0.00 0.00 0.01 0.02
-5.6: 0.08 0.05 0.00 0.01 0.00 0.00 0.08 0.00
-5.4: 0.48 0.36 0.00 0.04 0.00 0.00 0.48 0.00
-5.2: 0.35 0.27 0.00 0.02 0.00 0.00 0.34 0.00
-5.0: 0.22 0.03 0.00 0.07 0.00 0.00 0.13 0.08
-4.8: 0.22 0.01 0.00 0.08 0.00 0.00 0.12 0.10
-4.6: 0.15 0.00 0.00 0.06 0.00 0.00 0.09 0.06
-4.4: 0.17 0.00 0.00 0.07 0.00 0.00 0.04 0.12
-4.2: 0.03 0.00 0.00 0.01 0.00 0.00 0.01 0.03
-4.0: 0.21 0.00 0.00 0.08 0.00 0.00 0.10 0.11
-3.8: 0.29 0.00 0.00 0.13 0.01 0.00 0.17 0.12
-3.6: 0.71 0.01 0.00 0.31 0.03 0.00 0.35 0.36
-3.4: 0.85 0.02 0.00 0.37 0.04 0.00 0.35 0.50
-3.2: 1.10 0.03 0.01 0.47 0.09 0.00 0.48 0.61
-3.0: 1.21 0.03 0.01 0.50 0.13 0.00 0.59 0.62
-2.8: 1.08 0.03 0.01 0.46 0.11 0.00 0.53 0.55
-2.6: 1.18 0.02 0.01 0.53 0.09 0.00 0.61 0.57
-2.4: 1.31 0.02 0.01 0.61 0.09 0.01 0.65 0.66
-2.2: 1.33 0.01 0.01 0.65 0.09 0.01 0.68 0.66
-2.0: 1.37 0.01 0.01 0.68 0.10 0.01 0.68 0.69
-1.8: 1.46 0.01 0.01 0.72 0.13 0.01 0.74 0.72
-1.6: 1.50 0.01 0.01 0.79 0.10 0.01 0.76 0.74
-1.4: 1.61 0.01 0.01 0.89 0.08 0.01 0.81 0.80
-1.2: 1.65 0.02 0.00 0.94 0.08 0.01 0.85 0.81
-1.0: 1.59 0.02 0.00 0.93 0.07 0.01 0.81 0.78
-0.8: 1.24 0.02 0.00 0.72 0.07 0.00 0.64 0.60
-0.6: 0.72 0.01 0.00 0.38 0.10 0.00 0.39 0.33
-0.4: 0.45 0.01 0.00 0.20 0.11 0.00 0.24 0.21
-0.2: 0.12 0.00 0.00 0.05 0.03 0.00 0.05 0.06
0.0: 0.12 0.00 0.00 0.05 0.04 0.00 0.07 0.05
0.2: 0.01 0.00 0.00 0.00 0.00 0.00 0.01 0.00
0.6: 0.05 0.04 0.00 0.00 0.00 0.00 0.00 0.05
0.8: 0.34 0.26 0.00 0.03 0.00 0.00 0.00 0.34
1.0: 0.16 0.12 0.00 0.01 0.00 0.00 0.00 0.16
1.2: 0.06 0.04 0.00 0.01 0.00 0.00 0.00 0.06
1.4: 0.14 0.09 0.00 0.03 0.00 0.00 0.00 0.14
1.6: 0.12 0.07 0.00 0.03 0.00 0.00 0.00 0.12
1.8: 0.05 0.03 0.00 0.01 0.00 0.00 0.00 0.05
3.6: 0.01 0.00 0.00 0.00 0.00 0.00 0.01 0.00
3.8: 0.04 0.00 0.00 0.01 0.00 0.00 0.03 0.02
4.0: 0.16 0.00 0.00 0.03 0.00 0.00 0.08 0.08
4.2: 0.16 0.00 0.00 0.03 0.00 0.01 0.08 0.08
4.4: 0.18 0.00 0.00 0.02 0.00 0.01 0.09 0.08
4.6: 0.28 0.00 0.00 0.02 0.00 0.03 0.17 0.11
4.8: 0.51 0.00 0.00 0.03 0.00 0.07 0.27 0.24
5.0: 0.66 0.00 0.00 0.03 0.00 0.10 0.33 0.33
5.2: 0.86 0.00 0.00 0.04 0.00 0.14 0.44 0.42
5.4: 0.97 0.00 0.00 0.05 0.00 0.17 0.48 0.48
5.6: 1.07 0.00 0.00 0.05 0.00 0.20 0.53 0.54
5.8: 1.13 0.00 0.00 0.06 0.00 0.22 0.57 0.57
6.0: 1.15 0.00 0.00 0.07 0.00 0.24 0.57 0.58
6.2: 1.06 0.00 0.00 0.07 0.00 0.22 0.52 0.54
6.4: 0.94 0.00 0.00 0.07 0.00 0.19 0.47 0.47
6.6: 0.78 0.00 0.00 0.06 0.00 0.15 0.38 0.40

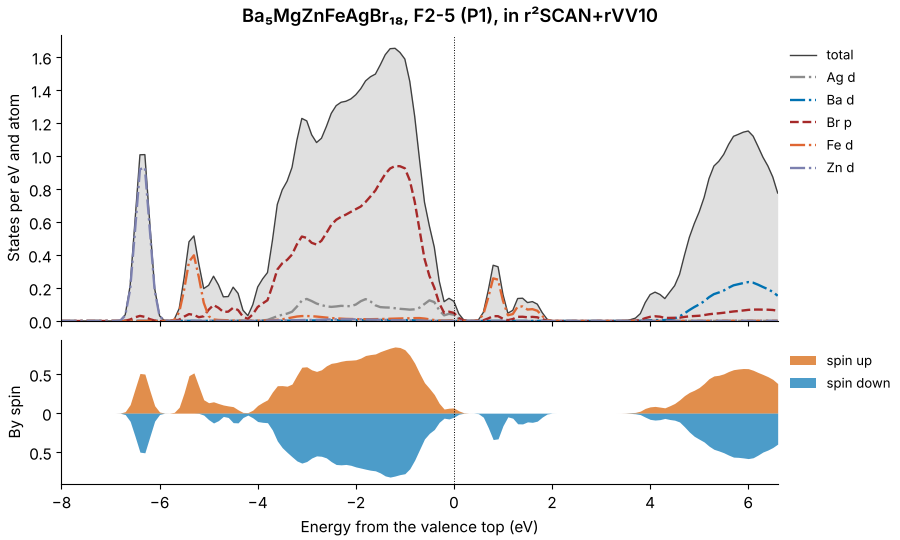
Density of states of F2-5, smeared by 0.1 eV. The gap on the k-mesh is 0.73 eV. The valence top has most weight on Br p, and the conduction bottom on Fe d. No bands along a path were calculated for this cell of 54 atoms.

F2-67, an ordering of polymorph F2, has 54 atoms in the cell that was calculated.
Relaxed:
P1; a 12.695, b 13.258, c 13.336, α 89.6, β 62.9, γ 62.5
Ba 0.093 0.913 0.056
Ba 0.979 0.896 0.445
Ba 0.254 0.694 0.624
Ba 0.463 0.786 0.200
Ba 0.773 0.661 0.376
Ba 0.608 0.368 0.295
Ba 0.254 0.208 0.125
Ba 0.416 0.266 0.683
Ba 0.759 0.159 0.892
Ba 0.627 0.870 0.786
Mg 0.992 0.580 0.911
Mg 0.650 0.531 0.884
Zn 0.340 0.495 0.114
Zn 0.287 0.990 0.733
Fe 0.893 0.324 0.492
Fe 0.681 0.013 0.306
Ag 0.112 0.472 0.496
Ag 0.019 0.285 0.881
Br 0.894 0.351 0.312
Br 0.096 0.956 0.806
Br 0.794 0.636 0.858
Br 0.810 0.106 0.325
Br 0.903 0.820 0.257
Br 0.245 0.704 0.188
Br 0.213 0.896 0.476
Br 0.543 0.921 0.362
Br 0.282 0.558 0.405
Br 0.543 0.627 0.376
Br 0.123 0.274 0.434
Br 0.454 0.741 0.925
Br 0.528 0.966 0.057
Br 0.765 0.998 0.102
Br 0.616 0.505 0.085
Br 0.802 0.657 0.122
Br 0.481 0.795 0.641
Br 0.893 0.202 0.051
Br 0.894 0.897 0.723
Br 0.124 0.491 0.201
Br 0.467 0.212 0.408
Br 0.154 0.486 0.685
Br 0.874 0.328 0.774
Br 0.247 0.150 0.651
Br 0.132 0.375 0.945
Br 0.488 0.446 0.900
Br 0.280 0.044 0.914
Br 0.515 0.160 0.864
Br 0.124 0.683 0.905
Br 0.164 0.011 0.230
Br 0.518 0.434 0.569
Br 0.737 0.514 0.616
Br 0.644 0.992 0.565
Br 0.834 0.187 0.574
Br 0.469 0.304 0.148
Br 0.900 0.688 0.529
Ba has 7 to 10 Br at 3.13–3.78 Å; Mg has 5 Br at 2.52–2.70 Å; Zn has 4 Br at 2.33–2.48 Å; Fe has 4 or 5 Br at 2.33–2.57 Å; Ag has 4 Br at 2.64–2.86 Å.
By those neighbours, the Ba polyhedra share corners, edges and faces with one another and form a three-dimensional network; the Mg polyhedra share corners with one another and form isolated groups; no two Zn share an anion; no two Fe share an anion; no two Ag share an anion. All the bonds between cations and anions together form a three-dimensional network.
Volume 31.68 Å³/atom. Energy +13.7 meV/atom above DFT's lowest, where the learned potential had +10.8 above its own lowest of these.
On the final k-mesh, 3×2×2, the largest force is 0.021 eV/Å.
The gap is 0.72 eV, and the smallest direct one 0.73 eV.
The valence top lies at k = (0.333, 0.000, 0.500) in the calculated cell's axes in the up spin, and is 54% Br p and 44% Ag d. Its inverse masses along x, y and z are 0.04, 0.10 and 0.12 per electron mass.
The conduction bottom lies at k = (0.333, 0.500, 0.000) in the calculated cell's axes in the down spin, and is 86% Fe d and 12% Br p. Its inverse masses along x, y and z are 0.02, 0.02 and 0.01 per electron mass.
The net moment's size is 10.00 μB for the 54 atoms, with Br 0.00 to 0.20 and Fe 3.82 to 3.86 in the atoms' spheres.
The relaxation and the bands in r²SCAN+rVV10 took 12685 s on 60 CPU cores (AMD EPYC), not counting earlier runs of it.

F3-1, one ordering of polymorph F1, has 27 atoms in the cell that was calculated.
Its relaxation, from the learned potential's structure, with the volume in Å³/atom, the pressure in GPa, the largest force in eV/Å and the energy in meV/atom above the last step's:
30.492 +0.52 0.087 +0.94
31.105 +0.12 0.085 +0.85
30.861 +0.01 0.028 0.00
Relaxed:
P1; a 9.176, b 9.642, c 9.772, α 100.5, β 98.6, γ 95.7
Ba 0.824 0.892 0.914
Ba 0.105 0.740 0.416
Ba 0.955 0.266 0.618
Ba 0.462 0.276 0.761
Ba 0.283 0.231 0.236
Mg 0.650 0.922 0.333
Zn 0.831 0.374 0.200
Fe 0.315 0.819 0.921
Ag 0.567 0.632 0.564
Br 0.082 0.739 0.754
Br 0.712 0.551 0.778
Br 0.057 0.477 0.137
Br 0.906 0.147 0.246
Br 0.209 0.076 0.502
Br 0.832 0.918 0.562
Br 0.445 0.727 0.346
Br 0.266 0.456 0.535
Br 0.376 0.599 0.951
Br 0.181 0.165 0.889
Br 0.523 0.991 0.092
Br 0.159 0.885 0.112
Br 0.796 0.754 0.188
Br 0.572 0.377 0.118
Br 0.838 0.506 0.444
Br 0.592 0.175 0.459
Br 0.783 0.203 0.867
Br 0.451 0.880 0.734
Ba has 8 or 9 Br at 3.16–3.77 Å; Mg has 5 Br at 2.56–2.69 Å; Zn has 4 Br at 2.40–2.48 Å; Fe has 5 Br at 2.31–2.57 Å; Ag has 4 Br at 2.59–3.04 Å.
By those neighbours, the Ba polyhedra share corners, edges and faces with one another and form a three-dimensional network; no two Mg share an anion; no two Zn share an anion; no two Fe share an anion; no two Ag share an anion. All the bonds between cations and anions together form a three-dimensional network.

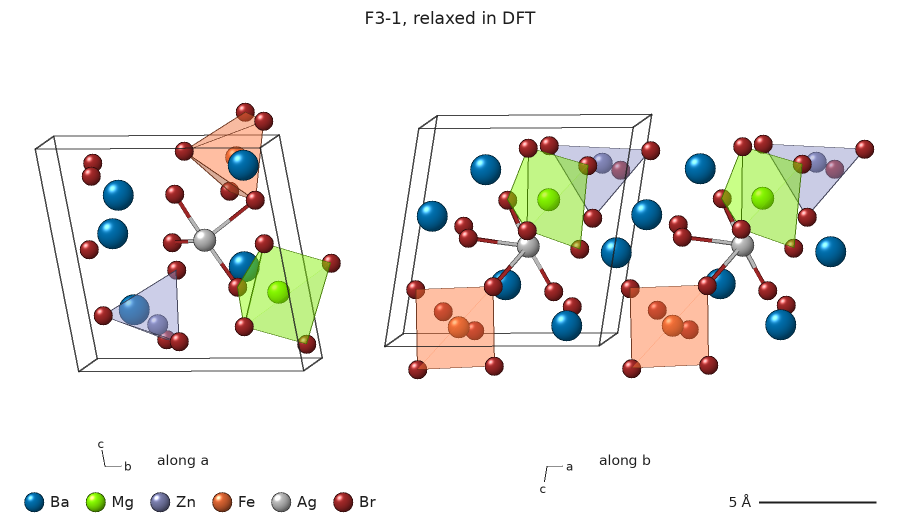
F3-1, relaxed in DFT, seen along a (left) and along b (right), with its conventional cell outlined. Polyhedra are drawn round Mg, Zn and Fe, and the bonds of Ba are left out.

Volume 30.86 Å³/atom. Energy 0.0 meV/atom above DFT's lowest, where the learned potential had 0.0 above its own lowest of these.
On the final k-mesh, 3×3×3, the largest force is 0.020 eV/Å.
The gap is 1.00 eV, and the smallest direct one 1.04 eV.
The valence top lies at Y in the up spin, and is 52% Br p and 44% Ag d. Its inverse masses along x, y and z are 0.36, 0.01 and 0.08 per electron mass.
The conduction bottom lies at Γ in the down spin, and is 92% Fe d and 7% Br p. Its inverse masses along x, y and z are 0.19, 0.01 and 0.01 per electron mass.
The net moment's size is 5.00 μB for the 27 atoms, with Fe 3.83 and Br 0.00 to 0.24 in the atoms' spheres.
The relaxation and the bands in r²SCAN+rVV10 took 33.37 CPU core-hours.
The bands nearest the valence top, in eV from it, for the up spin:
Γ: -0.61 -0.57 -0.41 -0.07 3.77 4.37 4.72 4.76
X: -0.69 -0.64 -0.52 -0.05 4.24 4.46 4.65 4.77
Y: -0.71 -0.61 -0.44 0.01 4.35 4.42 4.82 4.99
Z: -0.69 -0.64 -0.45 -0.08 4.17 4.39 4.60 4.75
R_2: -0.71 -0.62 -0.49 -0.01 4.43 4.54 4.75 4.87
T_2: -0.67 -0.54 -0.48 0.00 4.40 4.54 4.80 4.83
U_2: -0.71 -0.64 -0.53 -0.09 4.21 4.42 4.68 4.84
V_2: -0.71 -0.64 -0.51 0.01 4.49 4.55 4.72 4.92
0.5 of the way from Γ to X: -0.67 -0.60 -0.47 -0.06 3.99 4.40 4.72 4.79
0.5 of the way from Y to Γ: -0.65 -0.60 -0.43 -0.02 4.02 4.44 4.75 4.86
0.5 of the way from Γ to Z: -0.66 -0.61 -0.43 -0.08 3.97 4.38 4.63 4.82
0.5 of the way from R_2 to Γ: -0.69 -0.60 -0.49 -0.02 4.20 4.45 4.72 4.85
0.5 of the way from Γ to T_2: -0.70 -0.59 -0.44 -0.02 4.12 4.46 4.68 4.82
0.5 of the way from U_2 to Γ: -0.68 -0.63 -0.48 -0.08 4.05 4.37 4.68 4.82
0.5 of the way from Γ to V_2: -0.69 -0.62 -0.46 -0.03 4.14 4.46 4.75 4.83
The bands nearest the valence top, in eV from it, for the down spin:
Γ: -0.73 -0.68 -0.57 -0.09 1.01 1.06 1.10 1.48
X: -0.75 -0.69 -0.64 -0.07 1.01 1.06 1.09 1.45
Y: -0.78 -0.71 -0.61 -0.02 1.05 1.06 1.08 1.47
Z: -0.75 -0.71 -0.63 -0.10 1.02 1.03 1.09 1.48
R_2: -0.77 -0.68 -0.63 -0.01 1.03 1.06 1.06 1.47
T_2: -0.76 -0.65 -0.61 -0.01 1.04 1.06 1.07 1.47
U_2: -0.74 -0.69 -0.65 -0.09 1.01 1.03 1.08 1.46
V_2: -0.76 -0.71 -0.65 -0.02 1.05 1.05 1.07 1.46
0.5 of the way from Γ to X: -0.73 -0.69 -0.66 -0.08 1.01 1.06 1.09 1.46
0.5 of the way from Y to Γ: -0.75 -0.70 -0.59 -0.05 1.03 1.07 1.08 1.47
0.5 of the way from Γ to Z: -0.76 -0.70 -0.60 -0.10 1.02 1.05 1.09 1.48
0.5 of the way from R_2 to Γ: -0.75 -0.71 -0.62 -0.04 1.03 1.05 1.08 1.47
0.5 of the way from Γ to T_2: -0.79 -0.70 -0.61 -0.05 1.03 1.06 1.08 1.48
0.5 of the way from U_2 to Γ: -0.75 -0.69 -0.61 -0.10 1.02 1.04 1.09 1.46
0.5 of the way from Γ to V_2: -0.75 -0.70 -0.64 -0.05 1.03 1.06 1.08 1.45
The density of states per eV and atom, smeared by 0.1 eV, against the energy in eV from the valence top. An orbital's share counts only what lies in the atoms' spheres. Energies with no states are left out. Columns: total, Fe d, Zn d, Br p, Ag d, Ba d, up, down.
-6.4: 0.01 0.00 0.01 0.00 0.00 0.00 0.00 0.00
-6.2: 0.42 0.00 0.37 0.02 0.00 0.00 0.21 0.20
-6.0: 1.17 0.00 1.08 0.03 0.00 0.00 0.58 0.59
-5.8: 0.25 0.00 0.24 0.00 0.00 0.00 0.13 0.13
-5.4: 0.16 0.11 0.00 0.02 0.00 0.00 0.16 0.00
-5.2: 0.45 0.33 0.00 0.04 0.00 0.00 0.45 0.00
-5.0: 0.30 0.23 0.00 0.02 0.00 0.00 0.30 0.00
-4.8: 0.14 0.01 0.00 0.05 0.00 0.00 0.13 0.02
-4.6: 0.31 0.00 0.00 0.12 0.00 0.00 0.14 0.17
-4.4: 0.27 0.00 0.00 0.10 0.00 0.00 0.10 0.17
-4.2: 0.04 0.00 0.00 0.02 0.00 0.00 0.01 0.03
-4.0: 0.26 0.00 0.00 0.11 0.01 0.00 0.13 0.14
-3.8: 0.33 0.00 0.00 0.13 0.04 0.00 0.18 0.15
-3.6: 0.42 0.01 0.00 0.18 0.03 0.00 0.20 0.22
-3.4: 0.77 0.02 0.00 0.34 0.03 0.00 0.32 0.45
-3.2: 0.96 0.02 0.00 0.42 0.05 0.00 0.41 0.54
-3.0: 1.18 0.03 0.00 0.50 0.08 0.00 0.56 0.62
-2.8: 1.21 0.03 0.00 0.51 0.11 0.00 0.60 0.60
-2.6: 1.21 0.02 0.01 0.52 0.13 0.00 0.61 0.60
-2.4: 1.28 0.02 0.01 0.57 0.12 0.00 0.65 0.63
-2.2: 1.41 0.02 0.01 0.64 0.16 0.01 0.72 0.69
-2.0: 1.38 0.01 0.01 0.65 0.14 0.01 0.70 0.69
-1.8: 1.48 0.01 0.01 0.75 0.10 0.01 0.76 0.71
-1.6: 1.55 0.02 0.01 0.82 0.09 0.01 0.79 0.76
-1.4: 1.70 0.02 0.01 0.94 0.09 0.01 0.85 0.85
-1.2: 1.72 0.02 0.01 0.97 0.09 0.01 0.86 0.86
-1.0: 1.59 0.01 0.01 0.92 0.08 0.01 0.79 0.80
-0.8: 1.43 0.02 0.01 0.84 0.08 0.00 0.71 0.72
-0.6: 0.72 0.02 0.00 0.43 0.03 0.00 0.40 0.31
-0.4: 0.14 0.01 0.00 0.08 0.00 0.00 0.13 0.01
-0.2: 0.09 0.00 0.00 0.04 0.03 0.00 0.04 0.05
0.0: 0.26 0.00 0.00 0.10 0.09 0.00 0.13 0.13
0.2: 0.02 0.00 0.00 0.01 0.01 0.00 0.01 0.01
0.8: 0.02 0.01 0.00 0.00 0.00 0.00 0.00 0.02
1.0: 0.38 0.28 0.00 0.04 0.00 0.00 0.00 0.38
1.2: 0.16 0.12 0.00 0.02 0.00 0.00 0.00 0.16
1.4: 0.12 0.08 0.00 0.02 0.00 0.00 0.00 0.12
1.6: 0.11 0.07 0.00 0.02 0.00 0.00 0.00 0.11
1.8: 0.13 0.08 0.00 0.03 0.00 0.00 0.00 0.13
2.0: 0.01 0.00 0.00 0.00 0.00 0.00 0.00 0.01
3.8: 0.01 0.00 0.00 0.00 0.00 0.00 0.01 0.01
4.0: 0.04 0.00 0.00 0.01 0.00 0.00 0.02 0.01
4.2: 0.16 0.00 0.00 0.02 0.00 0.01 0.09 0.08
4.4: 0.37 0.00 0.00 0.05 0.00 0.02 0.19 0.18
4.6: 0.29 0.00 0.00 0.03 0.00 0.03 0.15 0.14
4.8: 0.53 0.00 0.00 0.03 0.00 0.08 0.28 0.24
5.0: 0.70 0.00 0.00 0.03 0.00 0.11 0.35 0.34
5.2: 0.85 0.00 0.00 0.04 0.00 0.14 0.44 0.40
5.4: 0.94 0.00 0.00 0.04 0.00 0.17 0.48 0.47
5.6: 1.03 0.00 0.00 0.05 0.00 0.20 0.51 0.52
5.8: 1.08 0.00 0.00 0.06 0.00 0.22 0.54 0.54
6.0: 1.12 0.00 0.00 0.07 0.00 0.24 0.56 0.56

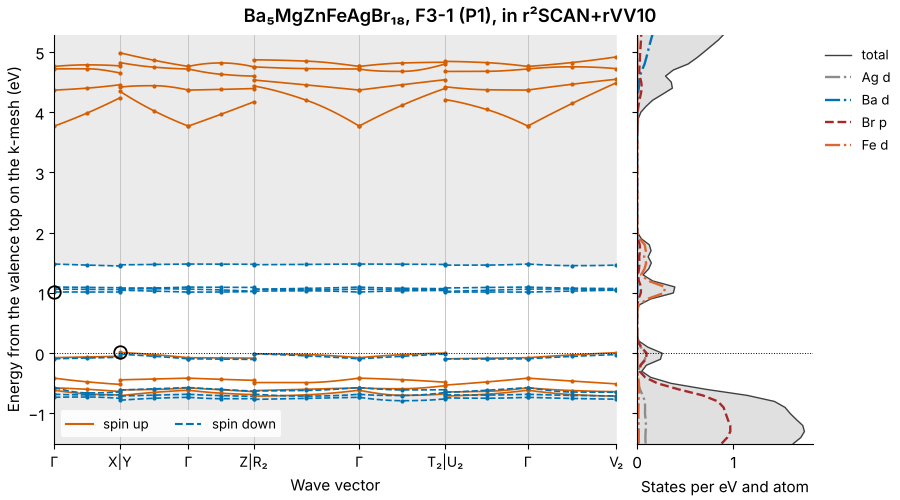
Bands and density of states of F3-1, in its cell of 27 atoms. The gap is 1.00 eV and indirect. The valence top lies at Y with most weight on Br p, and the conduction bottom at Γ with most on Fe d. Dots are calculated levels and lines join them in order of energy; only 8 bands round the valence top were kept for each spin, and any others lie in the grey areas. Rings mark the band edges.

F3-6, an ordering of polymorph F1, has 54 atoms in the cell that was calculated.
Its relaxation, from the learned potential's structure, with the volume in Å³/atom, the pressure in GPa, the largest force in eV/Å and the energy in meV/atom above the last step's:
30.523 +0.54 0.107 +0.97
31.138 -0.04 0.452 +2.10
31.338 -0.23 0.231 +0.72
30.825 -0.07 0.165 +0.41
30.846 +0.09 0.040 0.00
30.895 +0.04 0.036 0.00
Relaxed:
P1; a 11.961, b 12.665, c 12.739, α 75.6, β 67.3, γ 71.2
Ba 0.496 0.621 0.560
Ba 0.454 0.798 0.082
Ba 0.509 0.187 0.853
Ba 0.714 0.015 0.510
Ba 0.913 0.867 0.841
Ba 0.003 0.100 0.069
Ba 0.977 0.276 0.622
Ba 0.008 0.658 0.377
Ba 0.219 0.534 0.014
Ba 0.420 0.359 0.366
Mg 0.149 0.485 0.705
Mg 0.643 0.986 0.179
Zn 0.817 0.421 0.314
Zn 0.184 0.903 0.421
Fe 0.274 0.888 0.800
Fe 0.692 0.372 0.980
Ag 0.703 0.671 0.752
Ag 0.199 0.194 0.244
Br 0.306 0.999 0.925
Br 0.705 0.754 0.529
Br 0.716 0.797 0.105
Br 0.261 0.579 0.506
Br 0.809 0.101 0.678
Br 0.672 0.382 0.792
Br 0.673 0.566 0.980
Br 0.647 0.885 0.812
Br 0.417 0.965 0.635
Br 0.563 0.263 0.557
Br 0.716 0.286 0.166
Br 0.608 0.526 0.307
Br 0.925 0.321 0.891
Br 0.016 0.589 0.878
Br 0.943 0.542 0.646
Br 0.992 0.840 0.542
Br 0.842 0.925 0.257
Br 0.429 0.701 0.847
Br 0.785 0.460 0.502
Br 0.187 0.276 0.033
Br 0.228 0.287 0.653
Br 0.757 0.090 0.986
Br 0.302 0.606 0.198
Br 0.156 0.915 0.237
Br 0.177 0.080 0.459
Br 0.145 0.381 0.364
Br 0.940 0.556 0.196
Br 0.101 0.812 0.999
Br 0.219 0.785 0.689
Br 0.080 0.047 0.793
Br 0.407 0.813 0.365
Br 0.522 0.090 0.353
Br 0.439 0.048 0.118
Br 0.467 0.344 0.067
Br 0.355 0.449 0.768
Br 0.915 0.220 0.322
Ba has 8 to 10 Br at 3.15–3.90 Å (uncounted ones from 3.85); Mg has 5 Br at 2.54–2.75 Å; Zn has 4 Br at 2.38–2.47 Å; Fe has 5 or 6 Br at 2.36–2.77 Å; Ag has 5 Br at 2.68–3.08 Å.
By those neighbours, the Ba polyhedra share corners, edges and faces with one another and form a three-dimensional network; no two Mg share an anion; no two Zn share an anion; no two Fe share an anion; no two Ag share an anion. All the bonds between cations and anions together form a three-dimensional network.

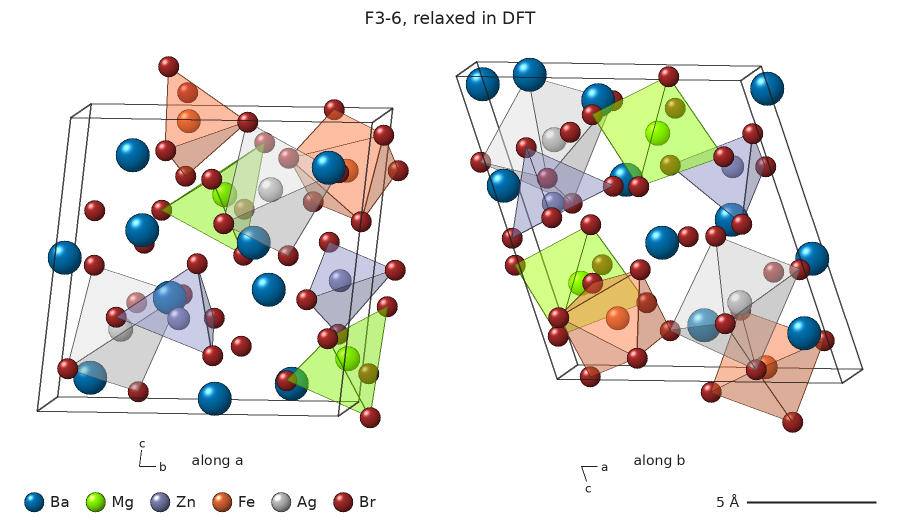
F3-6, relaxed in DFT, seen along a (left) and along b (right), with its conventional cell outlined. Polyhedra are drawn round Mg, Zn, Fe and Ag, and the bonds of Ba are left out.

Volume 30.90 Å³/atom. Energy +6.3 meV/atom above DFT's lowest, where the learned potential had +4.5 above its own lowest of these.
On the final k-mesh, 2×2×2, the largest force is 0.030 eV/Å.
The gap is 0.78 eV, and the smallest direct one 0.80 eV.
The valence top lies at k = (0.500, 0.500, 0.000) in the calculated cell's axes in the up spin, and is 52% Br p and 45% Ag d. Its inverse masses along x, y and z are 0.15, 0.07 and 0.09 per electron mass.
The conduction bottom lies at k = (0.500, 0.500, 0.000) in the calculated cell's axes in the down spin, and is 85% Fe d and 12% Br p. Its inverse masses along x, y and z are 0.04, 0.01 and 0.06 per electron mass.
The net moment's size is 10.00 μB for the 54 atoms, with Fe 3.85 to 3.87 and Br 0.00 to 0.22 in the atoms' spheres.
The relaxation and the bands in r²SCAN+rVV10 took 161.12 CPU core-hours.
The density of states per eV and atom, smeared by 0.1 eV, against the energy in eV from the valence top. An orbital's share counts only what lies in the atoms' spheres. Energies with no states are left out. Columns: total, Fe d, Zn s, Zn d, Br p, Ag d, Ba d, up, down.
-6.4: 0.34 0.00 0.00 0.30 0.01 0.00 0.00 0.17 0.17
-6.2: 1.18 0.00 0.00 1.08 0.03 0.00 0.00 0.59 0.59
-6.0: 0.33 0.00 0.00 0.31 0.01 0.00 0.00 0.16 0.17
-5.8: 0.01 0.00 0.00 0.00 0.00 0.00 0.00 0.00 0.00
-5.6: 0.07 0.05 0.00 0.00 0.01 0.00 0.00 0.07 0.00
-5.4: 0.38 0.28 0.00 0.00 0.04 0.00 0.00 0.38 0.00
-5.2: 0.43 0.34 0.00 0.00 0.03 0.00 0.00 0.43 0.00
-5.0: 0.07 0.04 0.00 0.00 0.01 0.00 0.00 0.07 0.00
-4.8: 0.26 0.01 0.02 0.00 0.10 0.00 0.00 0.17 0.08
-4.6: 0.34 0.00 0.04 0.00 0.13 0.00 0.00 0.15 0.18
-4.4: 0.12 0.00 0.01 0.00 0.05 0.00 0.00 0.02 0.10
-4.2: 0.01 0.00 0.00 0.00 0.01 0.00 0.00 0.00 0.01
-4.0: 0.21 0.00 0.00 0.00 0.09 0.01 0.00 0.10 0.11
-3.8: 0.39 0.01 0.00 0.00 0.16 0.02 0.00 0.20 0.19
-3.6: 0.70 0.01 0.00 0.00 0.30 0.05 0.00 0.33 0.36
-3.4: 0.93 0.02 0.00 0.00 0.40 0.06 0.00 0.40 0.53
-3.2: 1.16 0.03 0.00 0.00 0.49 0.09 0.00 0.52 0.64
-3.0: 1.13 0.03 0.00 0.00 0.49 0.09 0.00 0.53 0.60
-2.8: 1.16 0.03 0.00 0.01 0.51 0.09 0.00 0.60 0.56
-2.6: 1.24 0.02 0.00 0.01 0.55 0.11 0.00 0.64 0.60
-2.4: 1.32 0.02 0.00 0.01 0.59 0.13 0.00 0.66 0.66
-2.2: 1.39 0.01 0.00 0.01 0.64 0.14 0.01 0.71 0.68
-2.0: 1.41 0.01 0.00 0.01 0.68 0.13 0.01 0.72 0.69
-1.8: 1.51 0.01 0.00 0.01 0.77 0.11 0.01 0.75 0.76
-1.6: 1.56 0.01 0.00 0.01 0.84 0.08 0.01 0.78 0.77
-1.4: 1.63 0.01 0.00 0.01 0.90 0.09 0.01 0.82 0.80
-1.2: 1.73 0.01 0.00 0.01 0.98 0.09 0.01 0.87 0.85
-1.0: 1.48 0.01 0.00 0.01 0.87 0.07 0.00 0.74 0.74
-0.8: 1.08 0.02 0.00 0.00 0.63 0.07 0.00 0.55 0.53
-0.6: 0.58 0.02 0.00 0.00 0.34 0.03 0.00 0.32 0.26
-0.4: 0.23 0.01 0.00 0.00 0.12 0.03 0.00 0.15 0.08
-0.2: 0.13 0.00 0.00 0.00 0.06 0.04 0.00 0.07 0.06
0.0: 0.15 0.00 0.00 0.00 0.06 0.05 0.00 0.07 0.07
0.2: 0.01 0.00 0.00 0.00 0.01 0.00 0.00 0.01 0.01
0.6: 0.02 0.02 0.00 0.00 0.00 0.00 0.00 0.00 0.02
0.8: 0.28 0.21 0.00 0.00 0.03 0.00 0.00 0.00 0.28
1.0: 0.25 0.19 0.00 0.00 0.02 0.00 0.00 0.00 0.25
1.2: 0.08 0.06 0.00 0.00 0.01 0.00 0.00 0.00 0.08
1.4: 0.05 0.03 0.00 0.00 0.01 0.00 0.00 0.00 0.05
1.6: 0.16 0.10 0.00 0.00 0.03 0.00 0.00 0.00 0.16
1.8: 0.08 0.05 0.00 0.00 0.02 0.00 0.00 0.00 0.08
3.6: 0.02 0.00 0.00 0.00 0.00 0.00 0.00 0.01 0.01
3.8: 0.07 0.00 0.01 0.00 0.01 0.00 0.00 0.04 0.03
4.0: 0.27 0.00 0.05 0.00 0.04 0.00 0.01 0.14 0.13
4.2: 0.23 0.00 0.02 0.00 0.03 0.00 0.01 0.11 0.12
4.4: 0.18 0.00 0.00 0.00 0.02 0.00 0.01 0.09 0.09
4.6: 0.32 0.00 0.00 0.00 0.01 0.00 0.05 0.18 0.14
4.8: 0.61 0.00 0.00 0.00 0.03 0.00 0.10 0.32 0.29
5.0: 0.72 0.00 0.00 0.00 0.03 0.00 0.12 0.36 0.36
5.2: 0.87 0.00 0.00 0.00 0.04 0.00 0.15 0.44 0.43
5.4: 1.00 0.00 0.00 0.00 0.05 0.00 0.19 0.51 0.49
5.6: 1.03 0.00 0.00 0.00 0.05 0.00 0.20 0.52 0.52
5.8: 1.10 0.00 0.00 0.00 0.06 0.00 0.22 0.55 0.55
6.0: 1.09 0.00 0.00 0.00 0.07 0.00 0.23 0.54 0.55

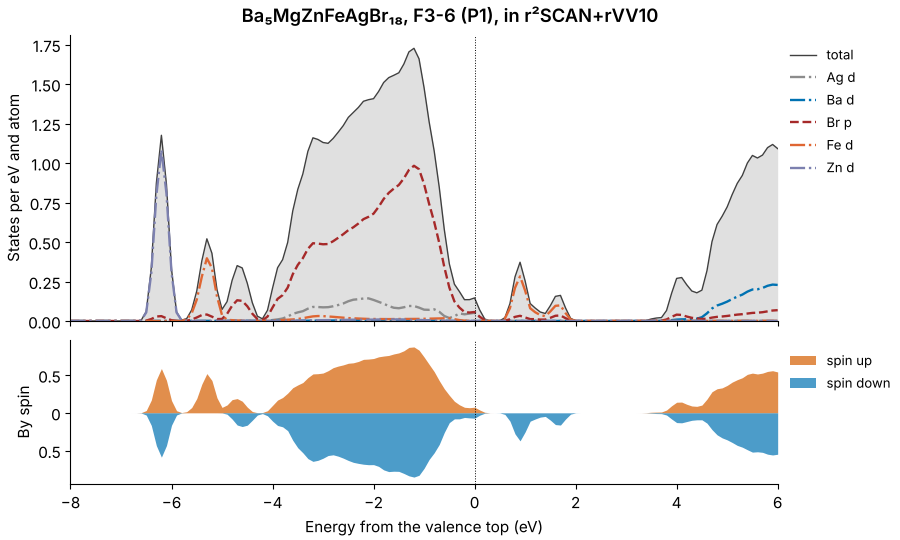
Density of states of F3-6, smeared by 0.1 eV. The gap on the k-mesh is 0.78 eV. The valence top has most weight on Br p, and the conduction bottom on Fe d. No bands along a path were calculated for this cell of 54 atoms.

F4-1, an ordered state, has 54 atoms in the cell that was calculated.
Relaxed:
P1; a 8.973, b 9.676, c 23.010, α 100.5, β 92.8, γ 113.6
Ba 0.774 0.502 0.781
Ba 0.392 0.323 0.526
Ba 0.837 0.684 0.431
Ba 0.414 0.423 0.091
Ba 0.831 0.179 0.587
Ba 0.665 0.124 0.385
Ba 0.122 0.708 0.065
Ba 0.151 0.352 0.869
Ba 0.242 0.491 0.307
Ba 0.699 0.119 0.987
Mg 0.358 0.746 0.545
Mg 0.156 0.002 0.962
Zn 0.658 0.243 0.224
Zn 0.260 0.026 0.686
Fe 0.459 0.725 0.808
Fe 0.004 0.902 0.258
Ag 0.678 0.900 0.149
Ag 0.881 0.955 0.755
Br 0.590 0.694 0.724
Br 0.962 0.078 0.462
Br 0.825 0.206 0.150
Br 0.462 0.937 0.649
Br 0.185 0.562 0.769
Br 0.137 0.071 0.601
Br 0.443 0.344 0.388
Br 0.200 0.509 0.594
Br 0.843 0.424 0.315
Br 0.227 0.585 0.179
Br 0.637 0.370 0.644
Br 0.495 0.737 0.046
Br 0.087 0.356 0.009
Br 0.040 0.799 0.707
Br 0.503 0.979 0.837
Br 0.467 0.008 0.497
Br 0.458 0.350 0.220
Br 0.758 0.466 0.059
Br 0.522 0.992 0.245
Br 0.936 0.992 0.877
Br 0.137 0.833 0.332
Br 0.784 0.404 0.500
Br 0.588 0.763 0.357
Br 0.875 0.205 0.734
Br 0.175 0.606 0.445
Br 0.748 0.714 0.211
Br 0.629 0.719 0.542
Br 0.370 0.244 0.769
Br 0.804 0.360 0.891
Br 0.931 0.933 0.028
Br 0.170 0.744 0.925
Br 0.388 0.238 0.940
Br 0.143 0.976 0.180
Br 0.552 0.627 0.883
Br 0.979 0.127 0.307
Br 0.381 0.066 0.062
Ba has 7 to 9 Br at 3.10–3.74 Å (uncounted ones from 3.75); Mg has 5 Br at 2.53–2.79 Å; Zn has 4 Br at 2.39–2.49 Å; Fe has 4 Br at 2.29–2.37 Å; Ag has 4 Br at 2.58–2.87 Å.
By those neighbours, the Ba polyhedra share corners, edges and faces with one another and form a three-dimensional network; no two Mg share an anion; no two Zn share an anion; no two Fe share an anion; no two Ag share an anion. All the bonds between cations and anions together form a three-dimensional network.
Volume 33.02 Å³/atom. Energy +32.8 meV/atom above DFT's lowest, where the learned potential had +31.3 above its own lowest of these.
On the final k-mesh, 3×3×1, the largest force is 0.037 eV/Å.
The gap is 1.23 eV, and the smallest direct one 1.27 eV.
The valence top lies at k = (0.333, 0.333, 0.000) in the calculated cell's axes in the up spin, and is 60% Br p and 38% Ag d. Its inverse masses along x, y and z are 0.04, 0.02 and 0.00 per electron mass.
The conduction bottom lies at k = (0.000, 0.000, 0.000) in the calculated cell's axes in the down spin, and is 87% Fe d and 10% Br p. Its inverse masses along x, y and z are 0.14, 0.04 and 0.00 per electron mass.
The net moment's size is 10.00 μB for the 54 atoms, with Fe 3.78 and Br 0.00 to 0.21 in the atoms' spheres.
The relaxation and the bands in r²SCAN+rVV10 took 208.53 CPU core-hours.

F4-27, an ordered state, assigned to no polymorph, has 54 atoms in the cell that was calculated.
Relaxed:
P1; a 8.788, b 9.360, c 23.907, α 95.7, β 95.6, γ 114.0
Ba 0.782 0.448 0.776
Ba 0.310 0.307 0.515
Ba 0.811 0.675 0.439
Ba 0.539 0.453 0.110
Ba 0.764 0.121 0.586
Ba 0.572 0.085 0.391
Ba 0.186 0.704 0.041
Ba 0.308 0.467 0.875
Ba 0.181 0.476 0.291
Ba 0.778 0.127 0.961
Mg 0.298 0.718 0.550
Mg 0.250 0.085 0.964
Zn 0.619 0.261 0.246
Zn 0.337 0.125 0.668
Fe 0.782 0.892 0.780
Fe 0.983 0.879 0.253
Ag 0.574 0.861 0.166
Ag 0.293 0.838 0.808
Br 0.580 0.681 0.714
Br 0.902 0.060 0.462
Br 0.823 0.327 0.185
Br 0.408 0.901 0.650
Br 0.170 0.535 0.760
Br 0.090 0.037 0.599
Br 0.364 0.306 0.385
Br 0.142 0.473 0.599
Br 0.795 0.403 0.338
Br 0.262 0.589 0.163
Br 0.576 0.336 0.636
Br 0.601 0.782 0.062
Br 0.216 0.356 0.009
Br 0.008 0.821 0.749
Br 0.619 0.034 0.822
Br 0.375 0.978 0.500
Br 0.370 0.297 0.220
Br 0.835 0.442 0.048
Br 0.493 0.984 0.254
Br 0.045 0.092 0.871
Br 0.127 0.815 0.331
Br 0.713 0.368 0.500
Br 0.527 0.730 0.365
Br 0.870 0.125 0.721
Br 0.137 0.560 0.453
Br 0.707 0.681 0.237
Br 0.587 0.707 0.543
Br 0.366 0.230 0.765
Br 0.955 0.460 0.903
Br 0.984 0.908 0.000
Br 0.347 0.840 0.926
Br 0.505 0.273 0.924
Br 0.062 0.891 0.164
Br 0.702 0.705 0.859
Br 0.947 0.098 0.294
Br 0.433 0.090 0.061
Ba has 6 to 9 Br at 3.09–3.87 Å (uncounted ones from 3.73); Mg has 5 or 6 Br at 2.55–2.85 Å; Zn has 4 Br at 2.35–2.47 Å; Fe has 4 or 5 Br at 2.30–2.66 Å; Ag has 4 Br at 2.57–2.98 Å.
By those neighbours, the Ba polyhedra share corners, edges and faces with one another and form a three-dimensional network; no two Mg share an anion; no two Zn share an anion; no two Fe share an anion; no two Ag share an anion. All the bonds between cations and anions together form a three-dimensional network.
Volume 32.71 Å³/atom. Energy +42.7 meV/atom above DFT's lowest, where the learned potential had +40.9 above its own lowest of these.
On the final k-mesh, 3×3×1, the largest force is 0.024 eV/Å.
The gap is 0.71 eV, and the smallest direct one 0.86 eV.
The valence top lies at k = (0.333, 0.000, 0.000) in the calculated cell's axes in the up spin, and is 63% Br p, 29% Ag d and 6% Fe d. Its inverse masses along x, y and z are 0.42, 0.15 and 0.00 per electron mass.
The conduction bottom lies at k = (0.000, 0.000, 0.000) in the calculated cell's axes in the down spin, and is 87% Fe d and 12% Br p. Its inverse masses along x, y and z are 0.06, 0.01 and 0.00 per electron mass.
The net moment's size is 10.00 μB for the 54 atoms, with Fe 3.79 to 3.85 and Br 0.00 to 0.23 in the atoms' spheres.
The relaxation and the bands in r²SCAN+rVV10 took 256.75 CPU core-hours.

S104, an ordered state, has 27 atoms in the cell that was calculated.
Relaxed:
P1; a 9.487, b 9.521, c 9.718, α 95.2, β 93.6, γ 90.3
Ba 0.938 0.558 0.770
Ba 0.534 0.880 0.818
Ba 0.959 0.058 0.148
Ba 0.715 0.621 0.241
Ba 0.436 0.393 0.592
Mg 0.135 0.503 0.218
Zn 0.947 0.106 0.647
Fe 0.406 0.236 0.096
Ag 0.244 0.846 0.509
Br 0.569 0.214 0.912
Br 0.276 0.021 0.013
Br 0.024 0.723 0.099
Br 0.925 0.368 0.056
Br 0.664 0.665 0.571
Br 0.635 0.581 0.912
Br 0.356 0.636 0.341
Br 0.987 0.528 0.429
Br 0.589 0.301 0.279
Br 0.650 0.927 0.152
Br 0.304 0.444 0.013
Br 0.226 0.254 0.305
Br 0.143 0.262 0.712
Br 0.765 0.277 0.618
Br 0.446 0.039 0.549
Br 0.257 0.678 0.729
Br 0.979 0.937 0.451
Br 0.890 0.944 0.819
Ba has 7 to 10 Br at 3.16–3.82 Å; Mg has 6 Br at 2.55–2.71 Å; Zn has 4 Br at 2.39–2.45 Å; Fe has 5 Br at 2.39–2.73 Å; Ag has 4 Br at 2.64–2.78 Å.
By those neighbours, the Ba polyhedra share corners, edges and faces with one another and form a three-dimensional network; no two Mg share an anion; no two Zn share an anion; no two Fe share an anion; no two Ag share an anion. All the bonds between cations and anions together form a three-dimensional network.
Volume 32.31 Å³/atom. Energy +12.5 meV/atom above DFT's lowest, where the learned potential had +8.6 above its own lowest of these.
On the final k-mesh, 3×3×3, the largest force is 0.017 eV/Å.
The gap is 1.01 eV, and the smallest direct one 1.02 eV.
The valence top lies at U_2 in the up spin, and is 56% Br p and 42% Ag d. Its inverse masses along x, y and z are 0.15, 0.17 and 0.12 per electron mass.
The conduction bottom lies at Γ in the down spin, and is 91% Fe d and 8% Br p. Its inverse masses along x, y and z are 0.08, 0.00 and 0.02 per electron mass.
The net moment's size is 5.00 μB for the 27 atoms, with Fe 3.85 and Br 0.00 to 0.17 in the atoms' spheres.
The relaxation and the bands in r²SCAN+rVV10 took 48.22 CPU core-hours.

S147, an ordered state, has 27 atoms in the cell that was calculated.
Relaxed:
P1; a 9.789, b 9.838, c 10.079, α 63.8, β 89.0, γ 79.4
Ba 0.809 0.541 0.728
Ba 0.296 0.829 0.597
Ba 0.154 0.495 0.297
Ba 0.751 0.160 0.434
Ba 0.623 0.766 0.176
Mg 0.291 0.312 0.766
Zn 0.504 0.460 0.005
Fe 0.947 0.865 0.922
Ag 0.176 0.066 0.133
Br 0.433 0.096 0.997
Br 0.048 0.231 0.864
Br 0.191 0.845 0.927
Br 0.956 0.849 0.667
Br 0.123 0.565 0.581
Br 0.833 0.461 0.441
Br 0.743 0.061 0.813
Br 0.340 0.180 0.589
Br 0.618 0.873 0.449
Br 0.314 0.777 0.301
Br 0.495 0.450 0.261
Br 0.264 0.460 0.967
Br 0.075 0.161 0.334
Br 0.719 0.281 0.058
Br 0.931 0.861 0.174
Br 0.548 0.724 0.863
Br 0.898 0.600 0.032
Br 0.499 0.475 0.677
Ba has 7 to 10 Br at 3.16–3.87 Å (uncounted ones from 3.87); Mg has 6 Br at 2.55–2.96 Å; Zn has 4 Br at 2.39–2.54 Å; Fe has 5 Br at 2.36–2.64 Å; Ag has 4 Br at 2.65–2.85 Å.
By those neighbours, the Ba polyhedra share corners, edges and faces with one another and form a three-dimensional network; no two Mg share an anion; no two Zn share an anion; no two Fe share an anion; no two Ag share an anion. All the bonds between cations and anions together form a three-dimensional network.
Volume 31.64 Å³/atom. Energy +12.3 meV/atom above DFT's lowest, where the learned potential had +10.0 above its own lowest of these.
On the final k-mesh, 3×3×3, the largest force is 0.018 eV/Å.
The gap is 0.55 eV, and the smallest direct one 0.58 eV.
The valence top lies at Γ in the up spin, and is 56% Br p and 42% Ag d. Its inverse masses along x, y and z are 0.24, 0.17 and 0.08 per electron mass.
The conduction bottom lies at R_2 in the down spin, and is 91% Fe d and 7% Br p. Its inverse masses along x, y and z are 0.05, 0.02 and 0.07 per electron mass.
The net moment's size is 5.00 μB for the 27 atoms, with Fe 3.83 and Br 0.00 to 0.17 in the atoms' spheres.
The relaxation and the bands in r²SCAN+rVV10 took 2733 s on 60 CPU cores (Intel(R) Xeon(R) Processor).

S193, an ordered state, has 27 atoms in the cell that was calculated.
Relaxed:
P1; a 8.749, b 9.847, c 10.282, α 94.8, β 92.2, γ 91.5
Ba 0.264 0.096 0.139
Ba 0.897 0.603 0.292
Ba 0.993 0.394 0.779
Ba 0.769 0.848 0.775
Ba 0.401 0.615 0.034
Mg 0.404 0.140 0.681
Zn 0.174 0.769 0.606
Fe 0.736 0.138 0.208
Ag 0.480 0.445 0.513
Br 0.888 0.266 0.368
Br 0.324 0.203 0.452
Br 0.964 0.885 0.511
Br 0.115 0.722 0.830
Br 0.768 0.604 0.982
Br 0.121 0.401 0.090
Br 0.537 0.604 0.316
Br 0.757 0.554 0.607
Br 0.602 0.971 0.303
Br 0.697 0.162 0.714
Br 0.484 0.915 0.953
Br 0.898 0.033 0.053
Br 0.175 0.798 0.209
Br 0.424 0.873 0.594
Br 0.166 0.539 0.503
Br 0.384 0.404 0.775
Br 0.157 0.099 0.804
Br 0.575 0.283 0.096
Ba has 7 or 8 Br at 3.10–3.64 Å (uncounted ones from 3.74); Mg has 5 Br at 2.57–2.72 Å; Zn has 4 Br at 2.40–2.46 Å; Fe has 4 Br at 2.30–2.37 Å; Ag has 5 Br at 2.71–2.92 Å.
By those neighbours, the Ba polyhedra share corners, edges and faces with one another and form a three-dimensional network; no two Mg share an anion; no two Zn share an anion; no two Fe share an anion; no two Ag share an anion. All the bonds between cations and anions together form a three-dimensional network.
Volume 32.66 Å³/atom. Energy +13.6 meV/atom above DFT's lowest, where the learned potential had +11.0 above its own lowest of these.
On the final k-mesh, 3×3×3, the largest force is 0.018 eV/Å.
The gap is 0.84 eV, and the smallest direct one 0.89 eV.
The valence top lies at T_2 in the up spin, and is 50% Br p and 47% Ag d. Its inverse masses along x, y and z are 0.30, 0.10 and 0.30 per electron mass.
The conduction bottom lies at Γ in the down spin, and is 88% Fe d and 11% Br p. Its inverse masses along x, y and z are 0.12, 0.04 and 0.04 per electron mass.
The net moment's size is 5.00 μB for the 27 atoms, with Fe 3.80 and Br 0.00 to 0.22 in the atoms' spheres.
The relaxation and the bands in r²SCAN+rVV10 took 45.15 CPU core-hours.

S23, an ordered state, has 54 atoms in the cell that was calculated.
Its relaxation, from the learned potential's structure, with the volume in Å³/atom, the pressure in GPa, the largest force in eV/Å and the energy in meV/atom above the last step's:
30.773 +0.52 0.075 +0.98
31.392 +0.07 0.081 +0.89
31.193 +0.02 0.022 0.00
Relaxed:
P1; a 9.667, b 9.735, c 18.673, α 97.4, β 99.7, γ 99.8
Ba 0.080 0.084 0.584
Ba 0.582 0.264 0.924
Ba 0.236 0.580 0.497
Ba 0.249 0.724 0.772
Ba 0.766 0.766 0.855
Ba 0.083 0.090 0.081
Ba 0.574 0.246 0.447
Ba 0.403 0.739 0.022
Ba 0.232 0.712 0.271
Ba 0.737 0.743 0.362
Mg 0.665 0.058 0.667
Mg 0.847 0.629 0.079
Zn 0.792 0.629 0.589
Zn 0.687 0.174 0.175
Fe 0.090 0.176 0.842
Fe 0.049 0.170 0.335
Ag 0.448 0.337 0.686
Ag 0.485 0.464 0.196
Br 0.257 0.242 0.962
Br 0.208 0.427 0.646
Br 0.865 0.515 0.952
Br 0.757 0.848 0.548
Br 0.503 0.928 0.902
Br 0.430 0.079 0.583
Br 0.668 0.271 0.766
Br 0.466 0.547 0.863
Br 0.064 0.396 0.815
Br 0.119 0.832 0.913
Br 0.922 0.007 0.735
Br 0.891 0.112 0.914
Br 0.806 0.229 0.596
Br 0.885 0.613 0.714
Br 0.543 0.496 0.576
Br 0.548 0.827 0.708
Br 0.141 0.788 0.614
Br 0.283 0.118 0.777
Br 0.229 0.235 0.455
Br 0.206 0.416 0.153
Br 0.861 0.510 0.480
Br 0.768 0.850 0.039
Br 0.488 0.918 0.393
Br 0.450 0.068 0.105
Br 0.644 0.324 0.278
Br 0.440 0.531 0.375
Br 0.037 0.405 0.323
Br 0.091 0.813 0.412
Br 0.859 0.032 0.225
Br 0.870 0.097 0.412
Br 0.818 0.268 0.088
Br 0.882 0.643 0.218
Br 0.575 0.494 0.063
Br 0.522 0.758 0.206
Br 0.128 0.770 0.104
Br 0.227 0.090 0.272
Ba has 8 to 10 Br at 3.13–3.87 Å (uncounted ones from 3.78); Mg has 5 Br at 2.53–2.76 Å; Zn has 4 Br at 2.38–2.48 Å; Fe has 5 Br at 2.30–2.57 Å; Ag has 4 Br at 2.62–2.92 Å.
By those neighbours, the Ba polyhedra share corners, edges and faces with one another and form a three-dimensional network; no two Mg share an anion; no two Zn share an anion; no two Fe share an anion; no two Ag share an anion. All the bonds between cations and anions together form a three-dimensional network.

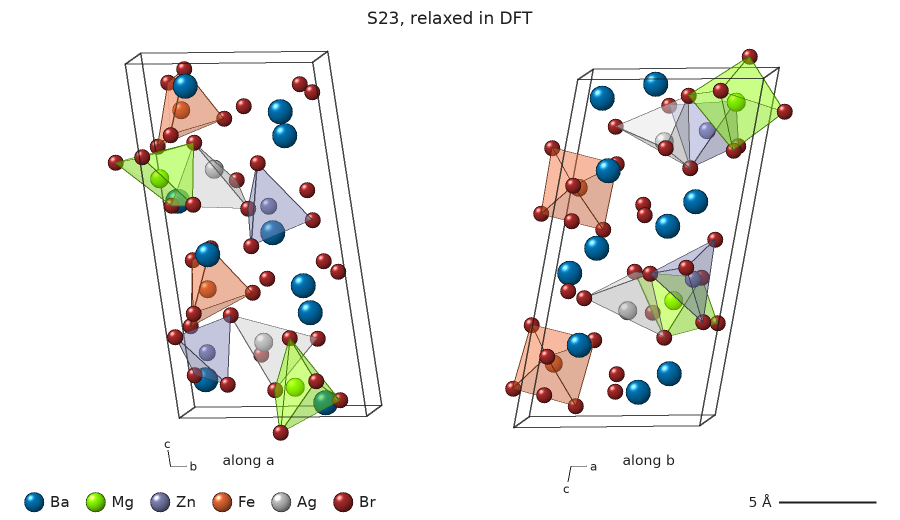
S23, relaxed in DFT, seen along a (left) and along b (right), with its conventional cell outlined. Polyhedra are drawn round Mg, Zn, Fe and Ag, and the bonds of Ba are left out.

Volume 31.19 Å³/atom. Energy +5.4 meV/atom above DFT's lowest, where the learned potential had +4.2 above its own lowest of these.
On the final k-mesh, 3×3×2, the largest force is 0.021 eV/Å.
The gap is 0.70 eV, and direct to within 0.005 eV.
The valence top lies at k = (0.333, 0.000, 0.500) in the calculated cell's axes in the up spin, and is 54% Br p and 43% Ag d. Its inverse masses along x, y and z are 0.02, 0.11 and 0.02 per electron mass.
The conduction bottom lies at k = (0.000, 0.333, 0.000) in the calculated cell's axes in the down spin, and is 88% Fe d and 11% Br p. Its inverse masses along x, y and z are 0.01, 0.03 and 0.00 per electron mass.
The net moment's size is 10.00 μB for the 54 atoms, with Fe 3.83 and Br 0.00 to 0.25 in the atoms' spheres.
The relaxation and the bands in r²SCAN+rVV10 took 121.17 CPU core-hours.
The density of states per eV and atom, smeared by 0.1 eV, against the energy in eV from the valence top. An orbital's share counts only what lies in the atoms' spheres. Energies with no states are left out. Columns: total, Fe d, Zn d, Br p, Ag d, Ba d, up, down.
-6.6: 0.03 0.00 0.03 0.00 0.00 0.00 0.02 0.01
-6.4: 0.52 0.00 0.47 0.02 0.00 0.00 0.26 0.25
-6.2: 0.91 0.00 0.84 0.03 0.00 0.00 0.45 0.46
-6.0: 0.38 0.00 0.36 0.01 0.00 0.00 0.19 0.19
-5.8: 0.03 0.01 0.01 0.00 0.00 0.00 0.02 0.01
-5.6: 0.16 0.11 0.00 0.02 0.00 0.00 0.16 0.00
-5.4: 0.29 0.22 0.00 0.02 0.00 0.00 0.29 0.00
-5.2: 0.23 0.16 0.00 0.02 0.00 0.00 0.23 0.00
-5.0: 0.32 0.17 0.00 0.05 0.00 0.00 0.29 0.03
-4.8: 0.21 0.02 0.00 0.07 0.00 0.00 0.11 0.09
-4.6: 0.27 0.01 0.00 0.10 0.00 0.00 0.18 0.10
-4.4: 0.15 0.00 0.00 0.06 0.00 0.00 0.03 0.12
-4.2: 0.03 0.00 0.00 0.01 0.00 0.00 0.00 0.03
-4.0: 0.11 0.00 0.00 0.04 0.00 0.00 0.05 0.06
-3.8: 0.45 0.01 0.00 0.19 0.02 0.00 0.23 0.22
-3.6: 0.61 0.01 0.00 0.26 0.04 0.00 0.26 0.35
-3.4: 0.72 0.02 0.00 0.31 0.03 0.00 0.32 0.40
-3.2: 0.99 0.03 0.01 0.42 0.07 0.00 0.44 0.55
-3.0: 1.14 0.03 0.01 0.49 0.09 0.00 0.53 0.61
-2.8: 1.17 0.03 0.01 0.50 0.11 0.00 0.57 0.60
-2.6: 1.20 0.02 0.01 0.52 0.12 0.00 0.61 0.59
-2.4: 1.25 0.02 0.01 0.56 0.12 0.00 0.66 0.60
-2.2: 1.35 0.02 0.01 0.63 0.11 0.01 0.69 0.66
-2.0: 1.47 0.02 0.01 0.72 0.12 0.01 0.74 0.73
-1.8: 1.54 0.01 0.01 0.78 0.10 0.01 0.78 0.75
-1.6: 1.61 0.01 0.01 0.86 0.09 0.01 0.81 0.80
-1.4: 1.63 0.01 0.01 0.89 0.09 0.01 0.82 0.81
-1.2: 1.64 0.01 0.01 0.93 0.09 0.01 0.82 0.82
-1.0: 1.49 0.02 0.00 0.86 0.07 0.01 0.73 0.76
-0.8: 1.23 0.02 0.00 0.73 0.05 0.00 0.64 0.59
-0.6: 0.70 0.02 0.00 0.40 0.06 0.00 0.39 0.31
-0.4: 0.35 0.01 0.00 0.17 0.07 0.00 0.21 0.15
-0.2: 0.27 0.00 0.00 0.12 0.08 0.00 0.14 0.13
0.0: 0.17 0.00 0.00 0.07 0.05 0.00 0.08 0.08
0.2: 0.02 0.00 0.00 0.01 0.01 0.00 0.01 0.01
0.6: 0.07 0.05 0.00 0.01 0.00 0.00 0.00 0.07
0.8: 0.19 0.14 0.00 0.02 0.00 0.00 0.00 0.19
1.0: 0.18 0.13 0.00 0.02 0.00 0.00 0.00 0.18
1.2: 0.21 0.15 0.00 0.02 0.00 0.00 0.00 0.21
1.4: 0.10 0.06 0.00 0.02 0.00 0.00 0.00 0.10
1.6: 0.10 0.06 0.00 0.02 0.00 0.00 0.00 0.10
1.8: 0.07 0.05 0.00 0.02 0.00 0.00 0.00 0.07
2.0: 0.01 0.00 0.00 0.00 0.00 0.00 0.00 0.01
3.6: 0.01 0.00 0.00 0.00 0.00 0.00 0.00 0.00
3.8: 0.02 0.00 0.00 0.00 0.00 0.00 0.01 0.01
4.0: 0.12 0.00 0.00 0.02 0.00 0.00 0.07 0.06
4.2: 0.16 0.00 0.00 0.03 0.00 0.01 0.08 0.08
4.4: 0.22 0.00 0.00 0.03 0.00 0.01 0.11 0.11
4.6: 0.31 0.00 0.00 0.03 0.00 0.03 0.17 0.15
4.8: 0.52 0.00 0.00 0.03 0.00 0.08 0.28 0.24
5.0: 0.69 0.00 0.00 0.03 0.00 0.11 0.36 0.33
5.2: 0.86 0.00 0.00 0.04 0.00 0.15 0.43 0.43
5.4: 0.99 0.00 0.00 0.04 0.00 0.18 0.49 0.50
5.6: 1.05 0.00 0.00 0.05 0.00 0.20 0.52 0.53
5.8: 1.06 0.00 0.00 0.06 0.00 0.21 0.53 0.53
6.0: 1.06 0.00 0.00 0.06 0.00 0.22 0.53 0.53

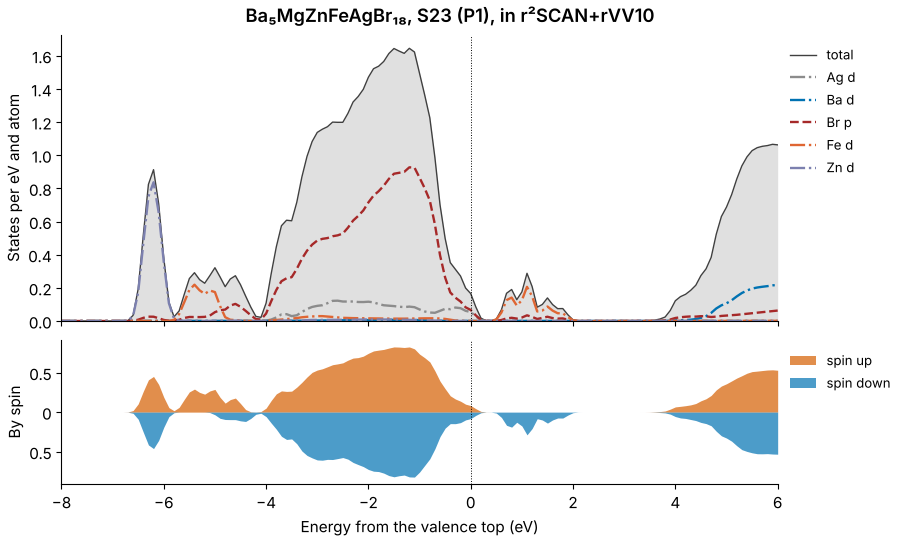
Density of states of S23, smeared by 0.1 eV. The gap on the k-mesh is 0.70 eV. The valence top has most weight on Br p, and the conduction bottom on Fe d. No bands along a path were calculated for this cell of 54 atoms.

S25, an ordered state of polymorph F2-5, has 54 atoms in the cell that was calculated.
Relaxed:
P1; a 12.554, b 13.236, c 13.292, α 90.4, β 115.9, γ 118.0
Ba 0.903 0.053 0.901
Ba 0.037 0.451 0.915
Ba 0.751 0.628 0.697
Ba 0.539 0.193 0.790
Ba 0.221 0.374 0.641
Ba 0.379 0.295 0.361
Ba 0.738 0.145 0.205
Ba 0.575 0.686 0.275
Ba 0.222 0.873 0.138
Ba 0.383 0.777 0.867
Mg 0.644 0.157 0.498
Mg 0.008 0.906 0.572
Zn 0.110 0.507 0.315
Zn 0.884 0.891 0.200
Fe 0.320 0.316 0.011
Fe 0.344 0.863 0.518
Ag 0.911 0.501 0.474
Ag 0.675 0.593 0.949
Br 0.107 0.322 0.352
Br 0.904 0.811 0.950
Br 0.216 0.859 0.632
Br 0.181 0.320 0.105
Br 0.106 0.264 0.818
Br 0.772 0.203 0.722
Br 0.792 0.482 0.900
Br 0.463 0.358 0.920
Br 0.706 0.386 0.534
Br 0.467 0.368 0.629
Br 0.874 0.446 0.265
Br 0.544 0.925 0.728
Br 0.459 0.045 0.958
Br 0.229 0.106 0.995
Br 0.406 0.083 0.513
Br 0.200 0.119 0.654
Br 0.508 0.637 0.777
Br 0.102 0.035 0.215
Br 0.106 0.720 0.883
Br 0.861 0.203 0.484
Br 0.531 0.417 0.208
Br 0.846 0.680 0.484
Br 0.131 0.793 0.336
Br 0.775 0.683 0.173
Br 0.875 0.954 0.370
Br 0.510 0.905 0.445
Br 0.730 0.936 0.045
Br 0.486 0.864 0.156
Br 0.867 0.905 0.667
Br 0.836 0.240 0.013
Br 0.485 0.570 0.447
Br 0.272 0.645 0.510
Br 0.369 0.560 0.000
Br 0.194 0.601 0.189
Br 0.501 0.138 0.278
Br 0.099 0.523 0.689
Ba has 7 to 10 Br at 3.10–3.90 Å (uncounted ones from 3.88); Mg has 5 or 6 Br at 2.49–2.84 Å; Zn has 4 Br at 2.36–2.49 Å; Fe has 5 or 6 Br at 2.42–2.65 Å; Ag has 4 or 5 Br at 2.63–2.97 Å.
By those neighbours, the Ba polyhedra share corners, edges and faces with one another and form a three-dimensional network; no two Mg share an anion; no two Zn share an anion; no two Fe share an anion; no two Ag share an anion. All the bonds between cations and anions together form a three-dimensional network.
Volume 31.32 Å³/atom. Energy +7.7 meV/atom above DFT's lowest, where the learned potential had +4.6 above its own lowest of these.
On the final k-mesh, 3×2×2, the largest force is 0.025 eV/Å.
The gap is 0.73 eV, and the smallest direct one 0.78 eV.
The valence top lies at k = (0.000, 0.500, 0.500) in the calculated cell's axes in the up spin, and is 55% Br p and 41% Ag d. Its inverse masses along x, y and z are 0.22, 0.54 and 0.04 per electron mass.
The conduction bottom lies at k = (0.000, 0.500, 0.500) in the calculated cell's axes in the down spin, and is 90% Fe d and 9% Br p. Its inverse masses along x, y and z are -0.01, 0.07 and 0.03 per electron mass.
The net moment's size is 10.00 μB for the 54 atoms, with Fe 3.86 to 3.88 and Br 0.00 to 0.17 in the atoms' spheres.
The relaxation and the bands in r²SCAN+rVV10 took 7395 s on 60 CPU cores (Intel(R) Xeon(R) Processor).

S27, an ordered state of polymorph S40, has 54 atoms in the cell that was calculated.
Relaxed:
P1; a 9.409, b 9.589, c 9.642, α 80.5, β 88.3, γ 87.6
Ba 0.305 0.338 0.001
Ba 0.132 0.804 0.199
Ba 0.537 0.508 0.472
Ba 0.345 0.990 0.654
Ba 0.842 0.163 0.841
Mg 0.080 0.379 0.419
Zn 0.574 0.987 0.157
Fe 0.915 0.775 0.636
Ag 0.634 0.669 0.936
Br 0.040 0.133 0.108
Br 0.437 0.590 0.149
Br 0.769 0.855 0.069
Br 0.317 0.249 0.370
Br 0.635 0.229 0.125
Br 0.826 0.699 0.425
Br 0.461 0.870 0.370
Br 0.833 0.297 0.486
Br 0.188 0.592 0.496
Br 0.708 0.924 0.676
Br 0.054 0.959 0.480
Br 0.143 0.259 0.719
Br 0.850 0.550 0.790
Br 0.067 0.835 0.834
Br 0.525 0.259 0.737
Br 0.033 0.497 0.159
Br 0.428 0.644 0.755
Br 0.379 0.979 0.994
Ba has 8 to 10 Br at 3.15–3.72 Å; Mg has 5 Br at 2.52–3.00 Å; Zn has 4 Br at 2.39–2.46 Å; Fe has 5 Br at 2.42–2.58 Å; Ag has 4 Br at 2.69–2.76 Å.
By those neighbours, the Ba polyhedra share corners, edges and faces with one another and form a three-dimensional network; no two Mg share an anion; no two Zn share an anion; no two Fe share an anion; no two Ag share an anion. All the bonds between cations and anions together form a three-dimensional network.
Volume 31.74 Å³/atom. Energy +7.7 meV/atom above DFT's lowest, where the learned potential had +4.6 above its own lowest of these.
On the final k-mesh, 3×2×2, the largest force is 0.027 eV/Å.
The gap is 0.73 eV, and the smallest direct one 0.74 eV.
The valence top lies at k = (0.000, 0.500, 0.500) in the calculated cell's axes in the up spin, and is 54% Br p and 44% Ag d. Its inverse masses along x, y and z are 0.27, 0.06 and 0.09 per electron mass.
The conduction bottom lies at k = (0.000, 0.000, 0.000) in the calculated cell's axes in the down spin, and is 84% Fe d and 13% Br p. Its inverse masses along x, y and z are 0.04, 0.05 and 0.05 per electron mass.
The net moment's size is 10.00 μB for the 54 atoms, with Fe 3.85 and Br 0.00 to 0.15 in the atoms' spheres.
The relaxation and the bands in r²SCAN+rVV10 took 9405 s on 60 CPU cores (Intel(R) Xeon(R) Processor).

S28, an ordered state, has 54 atoms in the cell that was calculated.
Relaxed:
P1; a 12.744, b 13.196, c 13.201, α 89.7, β 63.8, γ 62.0
Ba 0.907 0.940 0.075
Ba 0.032 0.548 0.088
Ba 0.748 0.382 0.317
Ba 0.550 0.797 0.199
Ba 0.232 0.617 0.340
Ba 0.365 0.719 0.638
Ba 0.731 0.874 0.789
Ba 0.562 0.334 0.740
Ba 0.223 0.130 0.850
Ba 0.367 0.222 0.136
Mg 0.100 0.506 0.682
Mg 0.622 0.860 0.496
Zn 0.920 0.972 0.441
Zn 0.713 0.268 0.012
Fe 0.310 0.701 0.992
Fe 0.336 0.147 0.465
Ag 0.901 0.475 0.523
Ag 0.971 0.133 0.684
Br 0.101 0.695 0.634
Br 0.898 0.194 0.057
Br 0.210 0.148 0.371
Br 0.183 0.679 0.893
Br 0.095 0.745 0.181
Br 0.767 0.803 0.270
Br 0.791 0.519 0.105
Br 0.445 0.653 0.089
Br 0.693 0.627 0.467
Br 0.459 0.635 0.368
Br 0.862 0.577 0.721
Br 0.543 0.078 0.265
Br 0.462 0.950 0.037
Br 0.216 0.910 0.008
Br 0.394 0.924 0.482
Br 0.155 0.892 0.377
Br 0.525 0.360 0.207
Br 0.094 0.972 0.789
Br 0.100 0.276 0.117
Br 0.856 0.817 0.495
Br 0.516 0.604 0.797
Br 0.838 0.310 0.519
Br 0.120 0.230 0.662
Br 0.748 0.351 0.852
Br 0.825 0.060 0.649
Br 0.489 0.104 0.557
Br 0.710 0.088 0.962
Br 0.467 0.150 0.850
Br 0.822 0.089 0.335
Br 0.840 0.761 0.971
Br 0.475 0.439 0.560
Br 0.275 0.366 0.477
Br 0.356 0.445 0.017
Br 0.186 0.405 0.815
Br 0.504 0.870 0.717
Br 0.084 0.482 0.317
Ba has 7 to 10 Br at 3.12–3.84 Å; Mg has 4 or 6 Br at 2.52–2.75 Å; Zn has 4 Br at 2.33–2.53 Å; Fe has 5 or 6 Br at 2.40–2.72 Å; Ag has 4 Br at 2.65–2.88 Å.
By those neighbours, the Ba polyhedra share corners, edges and faces with one another and form a three-dimensional network; no two Mg share an anion; no two Zn share an anion; no two Fe share an anion; no two Ag share an anion. All the bonds between cations and anions together form a three-dimensional network.
Volume 31.49 Å³/atom. Energy +8.1 meV/atom above DFT's lowest, where the learned potential had +4.7 above its own lowest of these.
On the final k-mesh, 3×2×2, the largest force is 0.019 eV/Å.
The gap is 0.86 eV, and the smallest direct one 0.88 eV.
The valence top lies at k = (0.000, 0.500, 0.000) in the calculated cell's axes in the up spin, and is 55% Br p and 42% Ag d. Its inverse masses along x, y and z are 0.08, 0.07 and 0.21 per electron mass.
The conduction bottom lies at k = (0.000, 0.000, 0.000) in the calculated cell's axes in the down spin, and is 89% Fe d and 9% Br p. Its inverse masses along x, y and z are 0.00, 0.02 and 0.08 per electron mass.
The net moment's size is 10.00 μB for the 54 atoms, with Fe 3.86 to 3.87 and Br 0.00 to 0.18 in the atoms' spheres.
The relaxation and the bands in r²SCAN+rVV10 took 9898 s on 60 CPU cores (Intel(R) Xeon(R) Processor).

S32, an ordered state, has 27 atoms in the cell that was calculated.
Its relaxation, from the learned potential's structure, with the volume in Å³/atom, the pressure in GPa, the largest force in eV/Å and the energy in meV/atom above the last step's:
31.121 +0.53 0.092 +0.89
31.748 -0.11 0.204 +0.68
31.744 -0.06 0.090 +0.15
31.466 +0.08 0.023 +0.06
31.581 +0.03 0.006 0.00
Relaxed:
P1; a 9.773, b 9.810, c 10.017, α 78.5, β 87.6, γ 65.1
Ba 0.284 0.452 0.193
Ba 0.393 0.175 0.697
Ba 0.761 0.451 0.859
Ba 0.588 0.837 0.236
Ba 0.849 0.196 0.368
Mg 0.005 0.584 0.505
Zn 0.147 0.129 0.059
Fe 0.210 0.694 0.715
Ag 0.820 0.971 0.881
Br 0.962 0.854 0.576
Br 0.109 0.764 0.933
Br 0.082 0.132 0.834
Br 0.387 0.158 0.035
Br 0.426 0.477 0.856
Br 0.580 0.521 0.194
Br 0.199 0.933 0.255
Br 0.333 0.856 0.632
Br 0.538 0.120 0.396
Br 0.711 0.221 0.671
Br 0.730 0.610 0.534
Br 0.082 0.490 0.765
Br 0.643 0.820 0.897
Br 0.952 0.715 0.254
Br 0.769 0.140 0.078
Br 0.115 0.298 0.464
Br 0.988 0.379 0.117
Br 0.306 0.541 0.500
Ba has 7 to 10 Br at 3.18–3.77 Å; Mg has 6 Br at 2.55–2.79 Å; Zn has 4 Br at 2.36–2.48 Å; Fe has 6 Br at 2.38–2.78 Å; Ag has 4 Br at 2.69–2.73 Å.
By those neighbours, the Ba polyhedra share corners, edges and faces with one another and form a three-dimensional network; no two Mg share an anion; no two Zn share an anion; no two Fe share an anion; no two Ag share an anion. All the bonds between cations and anions together form a three-dimensional network.

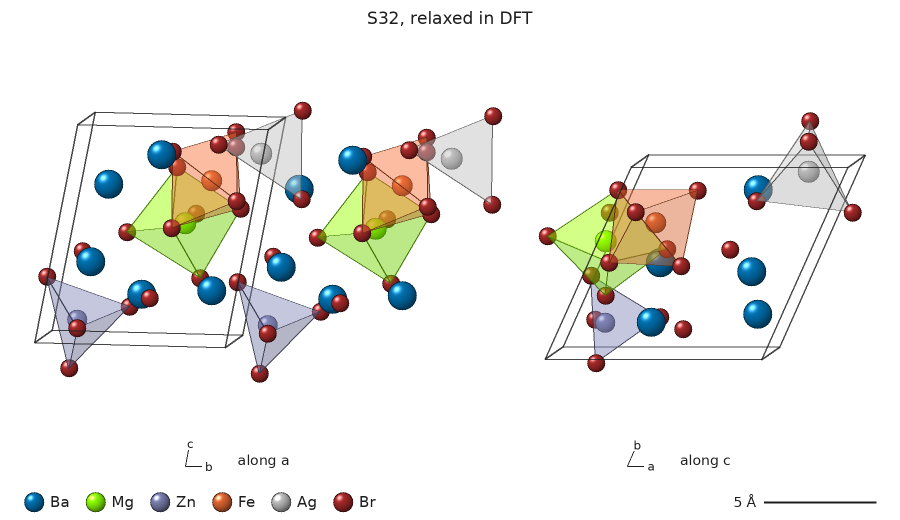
S32, relaxed in DFT, seen along a (left) and along c (right), with its conventional cell outlined. Polyhedra are drawn round Mg, Zn, Fe and Ag, and the bonds of Ba are left out.

Volume 31.58 Å³/atom. Energy +7.5 meV/atom above DFT's lowest, where the learned potential had +5.0 above its own lowest of these.
On the final k-mesh, 3×3×3, the largest force is 0.007 eV/Å.
The gap is 1.05 eV, and the smallest direct one 1.09 eV.
The valence top lies at Γ in the up spin, and is 56% Br p and 40% Ag d. Its inverse masses along x, y and z are 0.02, 0.34 and 0.21 per electron mass.
The conduction bottom lies at R_2 in the down spin, and is 92% Fe d and 7% Br p. Its inverse masses along x, y and z are 0.17, 0.13 and 0.12 per electron mass.
The net moment's size is 5.00 μB for the 27 atoms, with Fe 3.86 and Br 0.00 to 0.19 in the atoms' spheres.
The relaxation and the bands in r²SCAN+rVV10 took 4358 s on 60 CPU cores (Intel(R) Xeon(R) Processor).
The bands nearest the valence top, in eV from it, for the up spin:
Γ: -0.71 -0.67 -0.61 -0.53 -0.32 -0.26 -0.23 0.00 4.08 4.85 4.90 4.99 5.10 5.13 5.25 5.34
X: -0.77 -0.67 -0.65 -0.60 -0.32 -0.28 -0.22 -0.03 4.55 4.74 4.77 4.95 5.01 5.12 5.20 5.32
Y: -0.72 -0.68 -0.62 -0.52 -0.51 -0.26 -0.26 -0.01 4.64 4.70 4.94 5.04 5.12 5.21 5.26 5.30
Z: -0.75 -0.71 -0.66 -0.57 -0.46 -0.38 -0.24 -0.04 4.50 4.81 4.91 4.94 5.10 5.17 5.25 5.35
R_2: -0.74 -0.71 -0.64 -0.59 -0.47 -0.35 -0.21 -0.01 4.61 4.77 4.85 4.94 5.08 5.20 5.26 5.37
T_2: -0.74 -0.69 -0.61 -0.56 -0.49 -0.33 -0.26 -0.01 4.65 4.71 4.85 5.14 5.16 5.21 5.27 5.36
U_2: -0.78 -0.74 -0.61 -0.56 -0.47 -0.38 -0.25 -0.05 4.58 4.69 4.76 4.93 5.04 5.17 5.28 5.31
V_2: -0.74 -0.67 -0.65 -0.53 -0.46 -0.28 -0.24 -0.04 4.53 4.72 4.91 5.05 5.09 5.18 5.30 5.37
0.5 of the way from Γ to X: -0.72 -0.71 -0.65 -0.56 -0.32 -0.27 -0.23 -0.02 4.29 4.78 4.84 4.96 5.05 5.10 5.22 5.35
0.5 of the way from Y to Γ: -0.74 -0.64 -0.62 -0.58 -0.40 -0.26 -0.24 -0.01 4.33 4.84 4.92 5.01 5.08 5.19 5.24 5.31
0.5 of the way from Γ to Z: -0.72 -0.68 -0.61 -0.57 -0.39 -0.35 -0.24 -0.02 4.32 4.82 4.87 5.02 5.06 5.18 5.25 5.31
0.5 of the way from R_2 to Γ: -0.74 -0.69 -0.65 -0.58 -0.38 -0.31 -0.23 -0.02 4.44 4.75 4.84 5.01 5.10 5.19 5.26 5.34
0.5 of the way from Γ to T_2: -0.73 -0.66 -0.64 -0.59 -0.39 -0.30 -0.24 -0.01 4.36 4.79 4.90 5.06 5.12 5.21 5.28 5.33
0.5 of the way from U_2 to Γ: -0.75 -0.73 -0.65 -0.55 -0.37 -0.35 -0.23 -0.04 4.41 4.69 4.81 4.98 5.06 5.18 5.26 5.33
0.5 of the way from Γ to V_2: -0.78 -0.71 -0.63 -0.58 -0.38 -0.27 -0.23 -0.03 4.46 4.71 4.86 5.03 5.08 5.18 5.25 5.27
The bands nearest the valence top, in eV from it, for the down spin:
Γ: -0.75 -0.68 -0.63 -0.60 -0.35 -0.27 -0.25 -0.03 1.06 1.11 1.17 1.68 1.83 4.11 4.89 4.98
X: -0.78 -0.72 -0.66 -0.59 -0.37 -0.29 -0.24 -0.08 1.07 1.11 1.17 1.66 1.83 4.57 4.78 4.88
Y: -0.73 -0.73 -0.67 -0.56 -0.52 -0.33 -0.26 -0.04 1.08 1.11 1.16 1.69 1.81 4.66 4.71 5.00
Z: -0.79 -0.75 -0.71 -0.65 -0.52 -0.44 -0.25 -0.04 1.08 1.10 1.16 1.66 1.83 4.53 4.86 4.93
R_2: -0.75 -0.71 -0.64 -0.61 -0.59 -0.33 -0.22 -0.07 1.05 1.11 1.16 1.68 1.81 4.64 4.86 4.89
T_2: -0.80 -0.71 -0.65 -0.61 -0.55 -0.32 -0.27 -0.04 1.06 1.11 1.16 1.69 1.80 4.67 4.77 4.93
U_2: -0.79 -0.73 -0.71 -0.66 -0.51 -0.47 -0.25 -0.06 1.09 1.10 1.15 1.65 1.84 4.60 4.71 4.94
V_2: -0.79 -0.69 -0.68 -0.62 -0.50 -0.34 -0.25 -0.07 1.08 1.11 1.17 1.67 1.81 4.54 4.82 4.93
0.5 of the way from Γ to X: -0.76 -0.73 -0.64 -0.60 -0.36 -0.28 -0.25 -0.06 1.07 1.11 1.17 1.67 1.83 4.32 4.82 4.93
0.5 of the way from Y to Γ: -0.77 -0.71 -0.65 -0.58 -0.44 -0.30 -0.26 -0.04 1.07 1.11 1.17 1.68 1.82 4.35 4.86 4.99
0.5 of the way from Γ to Z: -0.76 -0.71 -0.68 -0.65 -0.43 -0.38 -0.25 -0.04 1.07 1.11 1.16 1.67 1.83 4.34 4.85 4.95
0.5 of the way from R_2 to Γ: -0.79 -0.71 -0.66 -0.63 -0.45 -0.29 -0.24 -0.06 1.06 1.11 1.16 1.68 1.82 4.47 4.80 4.92
0.5 of the way from Γ to T_2: -0.75 -0.70 -0.66 -0.62 -0.47 -0.30 -0.26 -0.03 1.06 1.11 1.16 1.68 1.81 4.38 4.87 4.96
0.5 of the way from U_2 to Γ: -0.80 -0.74 -0.69 -0.64 -0.44 -0.36 -0.24 -0.07 1.08 1.10 1.16 1.67 1.83 4.43 4.74 4.93
0.5 of the way from Γ to V_2: -0.80 -0.77 -0.69 -0.59 -0.43 -0.31 -0.25 -0.06 1.07 1.11 1.17 1.67 1.82 4.48 4.75 4.94
The density of states per eV and atom, smeared by 0.1 eV, against the energy in eV from the valence top. An orbital's share counts only what lies in the atoms' spheres. Energies with no states are left out. Columns: total, Fe d, Zn d, Br p, Ag d, Ba d, up, down.
-6.4: 0.01 0.00 0.01 0.00 0.00 0.00 0.00 0.00
-6.2: 0.45 0.00 0.40 0.02 0.00 0.00 0.23 0.22
-6.0: 1.19 0.00 1.09 0.03 0.00 0.00 0.59 0.60
-5.8: 0.20 0.00 0.19 0.00 0.00 0.00 0.10 0.10
-5.4: 0.02 0.01 0.00 0.00 0.00 0.00 0.02 0.00
-5.2: 0.36 0.27 0.00 0.04 0.00 0.00 0.36 0.00
-5.0: 0.49 0.37 0.00 0.04 0.00 0.00 0.49 0.00
-4.8: 0.09 0.05 0.00 0.02 0.00 0.00 0.08 0.01
-4.6: 0.41 0.01 0.00 0.15 0.00 0.00 0.26 0.15
-4.4: 0.23 0.00 0.00 0.09 0.00 0.00 0.09 0.14
-4.2: 0.07 0.00 0.00 0.03 0.00 0.00 0.00 0.07
-4.0: 0.12 0.00 0.00 0.05 0.00 0.00 0.01 0.10
-3.8: 0.22 0.01 0.00 0.09 0.00 0.00 0.14 0.08
-3.6: 0.20 0.01 0.00 0.08 0.01 0.00 0.09 0.11
-3.4: 0.56 0.01 0.00 0.25 0.02 0.00 0.33 0.24
-3.2: 0.94 0.01 0.00 0.42 0.03 0.00 0.40 0.54
-3.0: 1.23 0.03 0.01 0.53 0.08 0.00 0.58 0.66
-2.8: 1.28 0.03 0.01 0.52 0.18 0.00 0.61 0.68
-2.6: 1.13 0.02 0.01 0.48 0.13 0.00 0.55 0.58
-2.4: 1.22 0.02 0.01 0.55 0.10 0.00 0.60 0.62
-2.2: 1.24 0.01 0.01 0.58 0.09 0.01 0.62 0.62
-2.0: 1.35 0.01 0.01 0.64 0.10 0.01 0.67 0.68
-1.8: 1.44 0.01 0.01 0.71 0.10 0.01 0.74 0.70
-1.6: 1.49 0.01 0.01 0.77 0.09 0.01 0.76 0.74
-1.4: 1.61 0.01 0.01 0.88 0.07 0.01 0.81 0.80
-1.2: 1.67 0.01 0.01 0.95 0.06 0.01 0.84 0.83
-1.0: 1.59 0.01 0.01 0.92 0.07 0.01 0.81 0.78
-0.8: 1.41 0.02 0.01 0.82 0.08 0.00 0.74 0.67
-0.6: 0.99 0.02 0.01 0.56 0.07 0.00 0.52 0.47
-0.4: 0.61 0.01 0.00 0.31 0.10 0.00 0.33 0.28
-0.2: 0.49 0.01 0.00 0.22 0.13 0.00 0.26 0.24
0.0: 0.29 0.00 0.00 0.12 0.09 0.00 0.15 0.14
0.2: 0.02 0.00 0.00 0.01 0.01 0.00 0.01 0.01
0.8: 0.01 0.00 0.00 0.00 0.00 0.00 0.00 0.01
1.0: 0.24 0.18 0.00 0.02 0.00 0.00 0.00 0.24
1.2: 0.30 0.23 0.00 0.03 0.00 0.00 0.00 0.30
1.4: 0.02 0.01 0.00 0.00 0.00 0.00 0.00 0.02
1.6: 0.13 0.08 0.00 0.02 0.00 0.00 0.00 0.13
1.8: 0.21 0.13 0.00 0.04 0.00 0.00 0.00 0.21
2.0: 0.03 0.02 0.00 0.01 0.00 0.00 0.00 0.03
4.0: 0.01 0.00 0.00 0.00 0.00 0.00 0.00 0.00
4.2: 0.01 0.00 0.00 0.00 0.00 0.00 0.01 0.01
4.4: 0.11 0.00 0.00 0.01 0.00 0.01 0.06 0.05
4.6: 0.30 0.00 0.00 0.03 0.00 0.02 0.16 0.14
4.8: 0.51 0.00 0.00 0.04 0.00 0.05 0.29 0.22
5.0: 0.71 0.00 0.00 0.04 0.00 0.11 0.35 0.36
5.2: 0.88 0.00 0.00 0.04 0.00 0.16 0.44 0.44
5.4: 1.08 0.00 0.00 0.04 0.00 0.21 0.54 0.54
5.6: 1.12 0.00 0.00 0.05 0.00 0.22 0.56 0.56
5.8: 1.03 0.00 0.00 0.05 0.00 0.21 0.52 0.51
6.0: 1.01 0.00 0.00 0.06 0.00 0.20 0.51 0.51
6.2: 1.00 0.00 0.00 0.07 0.00 0.20 0.50 0.50
6.4: 0.98 0.00 0.00 0.07 0.00 0.20 0.48 0.49
6.6: 0.86 0.00 0.00 0.07 0.00 0.17 0.44 0.42
6.8: 0.77 0.00 0.00 0.07 0.00 0.14 0.37 0.40
7.0: 0.67 0.00 0.00 0.06 0.00 0.11 0.33 0.33
7.2: 0.63 0.00 0.00 0.06 0.00 0.08 0.32 0.31

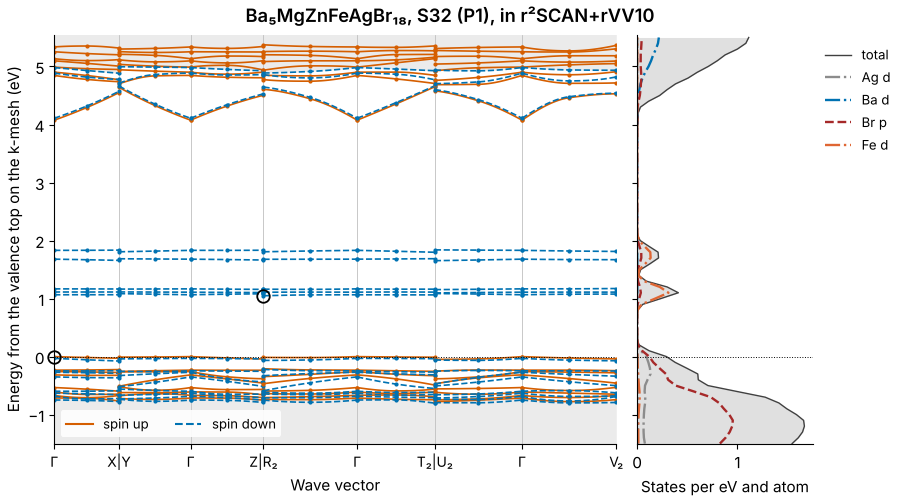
Bands and density of states of S32, in its cell of 27 atoms. The gap is 1.05 eV and indirect. The valence top lies at Γ with most weight on Br p, and the conduction bottom at R₂ with most on Fe d. Dots are calculated levels and lines join them in order of energy; only 16 bands round the valence top were kept for each spin, and any others lie in the grey areas. Rings mark the band edges.

S337, an ordered state, has 27 atoms in the cell that was calculated.
Relaxed:
P1; a 7.466, b 11.315, c 12.188, α 62.8, β 78.4, γ 84.2
Ba 0.022 0.621 0.415
Ba 0.470 0.251 0.657
Ba 0.214 0.409 0.983
Ba 0.610 0.065 0.212
Ba 0.544 0.753 0.030
Mg 0.474 0.675 0.618
Zn 0.052 0.872 0.751
Fe 0.353 0.344 0.319
Ag 0.119 0.009 0.045
Br 0.307 0.857 0.236
Br 0.730 0.833 0.469
Br 0.218 0.507 0.672
Br 0.212 0.869 0.561
Br 0.712 0.472 0.652
Br 0.455 0.168 0.949
Br 0.932 0.657 0.905
Br 0.919 0.229 0.976
Br 0.472 0.662 0.828
Br 0.247 0.961 0.837
Br 0.190 0.189 0.272
Br 0.586 0.400 0.119
Br 0.563 0.162 0.436
Br 0.162 0.546 0.181
Br 0.833 0.824 0.155
Br 0.112 0.296 0.512
Br 0.506 0.512 0.360
Br 0.770 0.000 0.755
Ba has 8 or 9 Br at 3.18–3.73 Å; Mg has 5 Br at 2.49–2.73 Å; Zn has 4 Br at 2.40–2.47 Å; Fe has 6 Br at 2.51–2.62 Å; Ag has 5 Br at 2.64–2.95 Å.
By those neighbours, the Ba polyhedra share corners, edges and faces with one another and form a three-dimensional network; no two Mg share an anion; no two Zn share an anion; no two Fe share an anion; no two Ag share an anion. All the bonds between cations and anions together form a three-dimensional network.
Volume 33.22 Å³/atom. Energy +19.8 meV/atom above DFT's lowest, where the learned potential had +13.4 above its own lowest of these.
On the final k-mesh, 3×3×2, the largest force is 0.038 eV/Å.
The gap is 0.56 eV, and the smallest direct one 0.58 eV.
The valence top lies at Z in the up spin, and is 55% Br p and 43% Ag d. Its inverse masses along x, y and z are 0.56, 0.02 and 0.08 per electron mass.
The conduction bottom lies at T in the down spin, and is 91% Fe d and 8% Br p. Its inverse masses along x, y and z are 0.04, 0.04 and 0.03 per electron mass.
The net moment's size is 5.00 μB for the 27 atoms, with Fe 3.90 and Br 0.00 to 0.13 in the atoms' spheres.
The relaxation and the bands in r²SCAN+rVV10 took 87.42 CPU core-hours.

S348, an ordered state of polymorph S361, has 27 atoms in the cell that was calculated.
Relaxed:
P1; a 9.369, b 9.382, c 9.822, α 93.6, β 91.0, γ 94.7
Ba 0.673 0.941 0.004
Ba 0.805 0.512 0.209
Ba 0.285 0.679 0.439
Ba 0.199 0.163 0.181
Ba 0.944 0.314 0.716
Mg 0.107 0.726 0.965
Zn 0.793 0.872 0.591
Fe 0.437 0.395 0.779
Ag 0.520 0.107 0.454
Br 0.800 0.082 0.459
Br 0.972 0.862 0.164
Br 0.954 0.962 0.783
Br 0.252 0.015 0.471
Br 0.324 0.906 0.993
Br 0.561 0.820 0.681
Br 0.215 0.587 0.747
Br 0.580 0.758 0.276
Br 0.509 0.544 0.970
Br 0.860 0.602 0.891
Br 0.911 0.669 0.503
Br 0.169 0.540 0.135
Br 0.901 0.232 0.046
Br 0.247 0.228 0.836
Br 0.544 0.229 0.197
Br 0.611 0.210 0.789
Br 0.496 0.430 0.545
Br 0.083 0.364 0.425
Ba has 8 or 9 Br at 3.19–3.87 Å (uncounted ones from 3.91); Mg has 5 Br at 2.53–2.69 Å; Zn has 4 Br at 2.38–2.46 Å; Fe has 4 Br at 2.32–2.48 Å; Ag has 3 Br at 2.60–2.84 Å.
By those neighbours, the Ba polyhedra share corners, edges and faces with one another and form a three-dimensional network; no two Mg share an anion; no two Zn share an anion; no two Fe share an anion; no two Ag share an anion. All the bonds between cations and anions together form a three-dimensional network.
Volume 31.80 Å³/atom. Energy +15.3 meV/atom above DFT's lowest, where the learned potential had +13.6 above its own lowest of these.
On the final k-mesh, 3×3×3, the largest force is 0.040 eV/Å.
The gap is 0.91 eV, and the smallest direct one 0.95 eV.
The valence top lies at V_2 in the up spin, and is 51% Br p and 47% Ag d. Its inverse masses along x, y and z are 0.34, 0.14 and 0.51 per electron mass.
The conduction bottom lies at Γ in the down spin, and is 91% Fe d and 8% Br p. Its inverse masses along x, y and z are 0.10, 0.01 and 0.01 per electron mass.
The net moment's size is 5.00 μB for the 27 atoms, with Fe 3.83 and Br 0.00 to 0.21 in the atoms' spheres.
The relaxation and the bands in r²SCAN+rVV10 took 3866 s on 60 CPU cores (Intel(R) Xeon(R) Processor).

S361, an ordered state, has 27 atoms in the cell that was calculated.
Relaxed:
P1; a 9.359, b 9.423, c 9.803, α 91.1, β 93.3, γ 94.7
Ba 0.060 0.327 0.996
Ba 0.490 0.194 0.790
Ba 0.324 0.721 0.561
Ba 0.832 0.798 0.822
Ba 0.679 0.054 0.283
Mg 0.268 0.898 0.038
Zn 0.131 0.205 0.403
Fe 0.612 0.556 0.222
Ag 0.942 0.472 0.578
Br 0.920 0.193 0.537
Br 0.136 0.029 0.833
Br 0.041 0.041 0.213
Br 0.987 0.742 0.536
Br 0.095 0.675 0.998
Br 0.179 0.437 0.317
Br 0.406 0.793 0.252
Br 0.242 0.423 0.722
Br 0.460 0.496 0.031
Br 0.396 0.147 0.106
Br 0.336 0.095 0.494
Br 0.458 0.834 0.867
Br 0.769 0.098 0.956
Br 0.775 0.751 0.171
Br 0.772 0.453 0.805
Br 0.792 0.383 0.212
Br 0.568 0.508 0.455
Br 0.638 0.919 0.576
Ba has 8 or 9 Br at 3.17–3.80 Å; Mg has 5 Br at 2.55–2.67 Å; Zn has 4 Br at 2.39–2.46 Å; Fe has 4 Br at 2.32–2.44 Å; Ag has 3 Br at 2.59–2.81 Å.
By those neighbours, the Ba polyhedra share corners, edges and faces with one another and form a three-dimensional network; no two Mg share an anion; no two Zn share an anion; no two Fe share an anion; no two Ag share an anion. All the bonds between cations and anions together form a three-dimensional network.
Volume 31.85 Å³/atom. Energy +15.1 meV/atom above DFT's lowest, where the learned potential had +13.8 above its own lowest of these.
On the final k-mesh, 3×3×3, the largest force is 0.013 eV/Å.
The gap is 0.87 eV, and the smallest direct one 0.91 eV.
The valence top lies at V_2 in the up spin, and is 51% Br p and 46% Ag d. Its inverse masses along x, y and z are 0.19, 0.39 and 0.35 per electron mass.
The conduction bottom lies at Γ in the down spin, and is 91% Fe d and 8% Br p. Its inverse masses along x, y and z are 0.05, 0.15 and 0.01 per electron mass.
The net moment's size is 5.00 μB for the 27 atoms, with Fe 3.82 and Br 0.00 to 0.20 in the atoms' spheres.
The relaxation and the bands in r²SCAN+rVV10 took 3059 s on 60 CPU cores (Intel(R) Xeon(R) Processor).

S388, an ordered state, has 54 atoms in the cell that was calculated.
Relaxed:
P1; a 9.755, b 12.950, c 13.985, α 84.9, β 86.1, γ 86.7
Ba 0.003 0.210 0.144
Ba 0.165 0.539 0.022
Ba 0.751 0.409 0.866
Ba 0.639 0.537 0.196
Ba 0.842 0.839 0.001
Ba 0.259 0.342 0.704
Ba 0.046 0.709 0.613
Ba 0.761 0.867 0.340
Ba 0.824 0.319 0.482
Ba 0.278 0.885 0.193
Mg 0.071 0.593 0.336
Mg 0.534 0.706 0.799
Zn 0.410 0.190 0.034
Zn 0.467 0.592 0.544
Fe 0.956 0.057 0.776
Fe 0.285 0.080 0.467
Ag 0.594 0.963 0.666
Ag 0.587 0.204 0.265
Br 0.565 0.441 0.635
Br 0.842 0.098 0.923
Br 0.232 0.072 0.020
Br 0.560 0.884 0.851
Br 0.978 0.413 0.271
Br 0.322 0.330 0.128
Br 0.291 0.599 0.223
Br 0.712 0.326 0.091
Br 0.844 0.589 0.993
Br 0.062 0.334 0.933
Br 0.489 0.252 0.871
Br 0.907 0.683 0.212
Br 0.941 0.372 0.681
Br 0.173 0.787 0.001
Br 0.764 0.634 0.741
Br 0.179 0.568 0.787
Br 0.486 0.572 0.940
Br 0.580 0.788 0.144
Br 0.557 0.071 0.134
Br 0.888 0.568 0.474
Br 0.246 0.527 0.510
Br 0.544 0.366 0.366
Br 0.971 0.872 0.783
Br 0.412 0.742 0.641
Br 0.182 0.103 0.768
Br 0.777 0.856 0.560
Br 0.130 0.973 0.554
Br 0.104 0.785 0.384
Br 0.560 0.664 0.393
Br 0.805 0.118 0.658
Br 0.949 0.965 0.164
Br 0.165 0.252 0.495
Br 0.818 0.122 0.356
Br 0.216 0.108 0.298
Br 0.448 0.940 0.402
Br 0.462 0.127 0.573
Ba has 7 to 9 Br at 3.09–3.76 Å (uncounted ones from 3.79); Mg has 4 or 5 Br at 2.50–2.79 Å; Zn has 4 Br at 2.37–2.48 Å; Fe has 4 or 5 Br at 2.31–2.52 Å; Ag has 4 Br at 2.63–3.01 Å.
By those neighbours, the Ba polyhedra share corners, edges and faces with one another and form a three-dimensional network; no two Mg share an anion; no two Zn share an anion; no two Fe share an anion; no two Ag share an anion. All the bonds between cations and anions together form a three-dimensional network.
Volume 32.47 Å³/atom. Energy +17.9 meV/atom above DFT's lowest, where the learned potential had +14.1 above its own lowest of these.
On the final k-mesh, 3×2×2, the largest force is 0.025 eV/Å.
The gap is 0.77 eV, and direct to within 0.005 eV.
The valence top lies at k = (0.333, 0.000, 0.500) in the calculated cell's axes in the up spin, and is 50% Br p and 47% Ag d. Its inverse masses along x, y and z are 0.12, 0.09 and 0.01 per electron mass.
The conduction bottom lies at k = (0.333, 0.500, 0.500) in the calculated cell's axes in the down spin, and is 86% Fe d and 12% Br p. Its inverse masses along x, y and z are 0.03, 0.01 and 0.01 per electron mass.
The net moment's size is 10.00 μB for the 54 atoms, with Fe 3.80 to 3.84 and Br 0.00 to 0.22 in the atoms' spheres.
The relaxation and the bands in r²SCAN+rVV10 took 104.85 CPU core-hours.

S40, an ordered state, has 27 atoms in the cell that was calculated.
Relaxed:
P1; a 9.370, b 9.636, c 9.744, α 80.2, β 87.1, γ 89.5
Ba 0.316 0.346 0.980
Ba 0.107 0.827 0.199
Ba 0.526 0.524 0.458
Ba 0.342 0.988 0.665
Ba 0.844 0.159 0.844
Mg 0.908 0.763 0.652
Zn 0.566 0.994 0.161
Fe 0.079 0.393 0.372
Ag 0.623 0.677 0.915
Br 0.033 0.151 0.111
Br 0.429 0.602 0.136
Br 0.757 0.863 0.075
Br 0.295 0.259 0.355
Br 0.629 0.239 0.126
Br 0.813 0.695 0.425
Br 0.444 0.877 0.372
Br 0.863 0.292 0.468
Br 0.169 0.578 0.479
Br 0.692 0.921 0.692
Br 0.064 0.949 0.490
Br 0.152 0.256 0.725
Br 0.837 0.527 0.810
Br 0.061 0.843 0.854
Br 0.538 0.268 0.715
Br 0.028 0.509 0.144
Br 0.400 0.638 0.742
Br 0.374 0.993 0.998
Ba has 7 to 10 Br at 3.15–3.79 Å (uncounted ones from 3.84); Mg has 5 Br at 2.57–2.71 Å; Zn has 4 Br at 2.38–2.46 Å; Fe has 4 Br at 2.34–2.40 Å; Ag has 5 Br at 2.72–2.97 Å.
By those neighbours, the Ba polyhedra share corners, edges and faces with one another and form a three-dimensional network; no two Mg share an anion; no two Zn share an anion; no two Fe share an anion; no two Ag share an anion. All the bonds between cations and anions together form a three-dimensional network.
Volume 32.07 Å³/atom. Energy +8.1 meV/atom above DFT's lowest, where the learned potential had +5.4 above its own lowest of these.
On the final k-mesh, 3×3×3, the largest force is 0.014 eV/Å.
The gap is 0.78 eV, and the smallest direct one 0.78 eV.
The valence top lies at R in the up spin, and is 53% Br p and 45% Ag d. Its inverse masses along x, y and z are 0.01, 0.06 and 0.05 per electron mass.
The conduction bottom lies at X in the down spin, and is 88% Fe d and 11% Br p. Its inverse masses along x, y and z are 0.03, 0.06 and 0.02 per electron mass.
The net moment's size is 5.00 μB for the 27 atoms, with Fe 3.83 and Br 0.00 to 0.18 in the atoms' spheres.
The relaxation and the bands in r²SCAN+rVV10 took 47.58 CPU core-hours.

S43, an ordered state, has 54 atoms in the cell that was calculated.
Relaxed:
P1; a 12.641, b 13.209, c 13.253, α 90.0, β 64.4, γ 61.7
Ba 0.907 0.936 0.095
Ba 0.046 0.543 0.082
Ba 0.750 0.375 0.304
Ba 0.542 0.814 0.212
Ba 0.229 0.625 0.356
Ba 0.385 0.707 0.640
Ba 0.751 0.862 0.787
Ba 0.582 0.315 0.730
Ba 0.244 0.120 0.850
Ba 0.388 0.220 0.136
Mg 0.652 0.841 0.500
Mg 0.966 0.077 0.444
Zn 0.118 0.494 0.681
Zn 0.883 0.141 0.874
Fe 0.321 0.684 0.988
Fe 0.351 0.140 0.480
Ag 0.920 0.493 0.522
Ag 0.660 0.432 0.048
Br 0.116 0.680 0.645
Br 0.918 0.184 0.037
Br 0.237 0.139 0.367
Br 0.188 0.677 0.891
Br 0.108 0.736 0.181
Br 0.781 0.788 0.276
Br 0.794 0.519 0.101
Br 0.454 0.659 0.088
Br 0.712 0.606 0.467
Br 0.469 0.637 0.371
Br 0.885 0.555 0.728
Br 0.562 0.073 0.270
Br 0.471 0.951 0.035
Br 0.230 0.895 0.999
Br 0.417 0.914 0.488
Br 0.193 0.891 0.354
Br 0.525 0.362 0.217
Br 0.108 0.966 0.768
Br 0.111 0.274 0.114
Br 0.873 0.787 0.508
Br 0.535 0.585 0.795
Br 0.864 0.300 0.503
Br 0.140 0.211 0.663
Br 0.786 0.322 0.825
Br 0.852 0.050 0.643
Br 0.516 0.093 0.558
Br 0.730 0.068 0.960
Br 0.484 0.145 0.852
Br 0.846 0.095 0.328
Br 0.843 0.757 0.983
Br 0.493 0.432 0.554
Br 0.285 0.359 0.486
Br 0.375 0.445 0.005
Br 0.201 0.400 0.809
Br 0.519 0.856 0.720
Br 0.108 0.473 0.308
Ba has 7 or 9 Br at 3.11–3.81 Å (uncounted ones from 3.87); Mg has 4 or 6 Br at 2.46–2.84 Å; Zn has 4 Br at 2.35–2.50 Å; Fe has 6 Br at 2.43–2.92 Å; Ag has 4 Br at 2.64–2.98 Å.
By those neighbours, the Ba polyhedra share corners, edges and faces with one another and form a three-dimensional network; no two Mg share an anion; no two Zn share an anion; no two Fe share an anion; no two Ag share an anion. All the bonds between cations and anions together form a three-dimensional network.
Volume 31.44 Å³/atom. Energy +9.0 meV/atom above DFT's lowest, where the learned potential had +5.5 above its own lowest of these.
On the final k-mesh, 3×2×2, the largest force is 0.028 eV/Å.
The gap is 1.04 eV, and the smallest direct one 1.07 eV.
The valence top lies at k = (0.000, 0.500, 0.500) in the calculated cell's axes in the up spin, and is 57% Br p and 39% Ag d. Its inverse masses along x, y and z are 0.18, 0.36 and 0.02 per electron mass.
The conduction bottom lies at k = (0.333, 0.000, 0.000) in the calculated cell's axes in the down spin, and is 88% Fe d and 10% Br p. Its inverse masses along x, y and z are 0.04, 0.09 and 0.07 per electron mass.
The net moment's size is 10.00 μB for the 54 atoms, with Fe 3.87 to 3.88 and Br 0.00 to 0.17 in the atoms' spheres.
The relaxation and the bands in r²SCAN+rVV10 took 9625 s on 60 CPU cores (Intel(R) Xeon(R) Processor).

S583, an ordered state, has 27 atoms in the cell that was calculated.
Relaxed:
P1; a 9.257, b 9.616, c 9.873, α 97.5, β 92.4, γ 91.8
Ba 0.054 0.784 0.423
Ba 0.080 0.440 0.780
Ba 0.556 0.581 0.547
Ba 0.234 0.232 0.233
Ba 0.413 0.072 0.724
Mg 0.823 0.153 0.505
Zn 0.802 0.413 0.240
Fe 0.803 0.777 0.921
Ag 0.398 0.760 0.128
Br 0.932 0.044 0.285
Br 0.277 0.730 0.680
Br 0.014 0.720 0.042
Br 0.312 0.579 0.286
Br 0.345 0.341 0.951
Br 0.878 0.697 0.693
Br 0.592 0.636 0.926
Br 0.984 0.417 0.437
Br 0.721 0.323 0.697
Br 0.940 0.330 0.052
Br 0.042 0.092 0.669
Br 0.613 0.269 0.315
Br 0.328 0.336 0.567
Br 0.735 0.005 0.936
Br 0.329 0.971 0.388
Br 0.670 0.935 0.542
Br 0.731 0.652 0.279
Br 0.326 0.974 0.011
Ba has 9 Br at 3.12–3.74 Å; Mg has 5 Br at 2.55–2.98 Å (uncounted ones from 3.07); Zn has 4 Br at 2.36–2.52 Å; Fe has 4 Br at 2.29–2.42 Å; Ag has 3 Br at 2.58–2.90 Å.
By those neighbours, the Ba polyhedra share corners, edges and faces with one another and form a three-dimensional network; no two Mg share an anion; no two Zn share an anion; no two Fe share an anion; no two Ag share an anion. All the bonds between cations and anions together form a three-dimensional network.
Volume 32.22 Å³/atom. Energy +19.0 meV/atom above DFT's lowest, where the learned potential had +16.4 above its own lowest of these.
On the final k-mesh, 3×3×3, the largest force is 0.022 eV/Å.
The gap is 1.00 eV, and the smallest direct one 1.06 eV.
The valence top lies at V_2 in the up spin, and is 56% Br p and 39% Ag d. Its inverse masses along x, y and z are 0.18, 0.10 and 0.19 per electron mass.
The conduction bottom lies at R_2 in the down spin, and is 87% Fe d and 10% Br p. Its inverse masses along x, y and z are 0.02, 0.06 and 0.04 per electron mass.
The net moment's size is 5.00 μB for the 27 atoms, with Fe 3.79 and Br 0.00 to 0.23 in the atoms' spheres.
The relaxation and the bands in r²SCAN+rVV10 took 45.82 CPU core-hours.

S68, an ordered state of polymorph F2-5, has 54 atoms in the cell that was calculated.
Relaxed:
P1; a 12.478, b 13.265, c 13.299, α 91.1, β 117.1, γ 116.1
Ba 0.095 0.092 0.943
Ba 0.957 0.079 0.544
Ba 0.252 0.296 0.371
Ba 0.457 0.204 0.807
Ba 0.777 0.357 0.631
Ba 0.627 0.637 0.712
Ba 0.255 0.784 0.852
Ba 0.442 0.730 0.320
Ba 0.776 0.859 0.131
Ba 0.610 0.129 0.216
Mg 0.362 0.498 0.865
Mg 0.982 0.422 0.094
Zn 0.107 0.508 0.497
Zn 0.114 0.795 0.113
Fe 0.681 0.986 0.691
Fe 0.654 0.480 0.147
Ag 0.880 0.693 0.512
Ag 0.325 0.046 0.408
Br 0.899 0.638 0.711
Br 0.096 0.046 0.187
Br 0.780 0.362 0.139
Br 0.819 0.892 0.678
Br 0.892 0.178 0.735
Br 0.223 0.271 0.791
Br 0.204 0.093 0.514
Br 0.534 0.075 0.642
Br 0.287 0.460 0.611
Br 0.526 0.365 0.634
Br 0.125 0.687 0.559
Br 0.444 0.260 0.065
Br 0.536 0.036 0.951
Br 0.771 0.002 0.896
Br 0.589 0.483 0.919
Br 0.797 0.343 0.881
Br 0.491 0.221 0.366
Br 0.897 0.781 0.971
Br 0.895 0.122 0.281
Br 0.139 0.505 0.808
Br 0.473 0.789 0.585
Br 0.150 0.510 0.329
Br 0.867 0.663 0.209
Br 0.228 0.824 0.320
Br 0.128 0.623 0.060
Br 0.482 0.549 0.100
Br 0.263 0.947 0.059
Br 0.504 0.841 0.129
Br 0.126 0.328 0.100
Br 0.157 0.972 0.748
Br 0.518 0.551 0.437
Br 0.712 0.479 0.344
Br 0.633 0.009 0.435
Br 0.783 0.815 0.382
Br 0.498 0.714 0.865
Br 0.909 0.328 0.473
Ba has 8 to 10 Br at 3.12–3.90 Å (uncounted ones from 3.98); Mg has 5 or 6 Br at 2.50–3.03 Å; Zn has 4 Br at 2.37–2.52 Å; Fe has 5 or 6 Br at 2.38–2.77 Å; Ag has 4 or 5 Br at 2.62–3.03 Å.
By those neighbours, the Ba polyhedra share corners, edges and faces with one another and form a three-dimensional network; no two Mg share an anion; no two Zn share an anion; no two Fe share an anion; no two Ag share an anion. All the bonds between cations and anions together form a three-dimensional network.
Volume 31.36 Å³/atom. Energy +9.6 meV/atom above DFT's lowest, where the learned potential had +7.1 above its own lowest of these.
On the final k-mesh, 3×2×2, the largest force is 0.020 eV/Å.
The gap is 0.85 eV, and the smallest direct one 0.90 eV.
The valence top lies at k = (0.000, 0.500, 0.000) in the calculated cell's axes in the up spin, and is 58% Br p and 38% Ag d. Its inverse masses along x, y and z are 0.19, 0.33 and 0.01 per electron mass.
The conduction bottom lies at k = (0.333, 0.000, 0.000) in the calculated cell's axes in the down spin, and is 87% Fe d and 12% Br p. Its inverse masses along x, y and z are 0.02, 0.05 and 0.03 per electron mass.
The net moment's size is 10.00 μB for the 54 atoms, with Fe 3.85 and Br 0.00 to 0.20 in the atoms' spheres.
The relaxation and the bands in r²SCAN+rVV10 took 10902 s on 60 CPU cores (Intel(R) Xeon(R) Processor).
